# The electronic structure of Rb3Er2Cl3O12, state by state

The nominal charges in Rb3Er2Cl3O12 are Rb +1, Er +3, Cl +5 and O -2. A search with a learned interatomic potential found its low states, of which a few were chosen to stand for the rest. The states were relaxed in DFT (VASP 6.6.1, r²SCAN+rVV10, PAW, a cutoff of 600 eV, no spin-orbit coupling and no U), keeping their symmetry. They were picked by the potential's energies, as the lowest states of the close polymorphs and of some unlike ones, so some low states are left out. The relaxations used a coarser k-mesh than the final energies and bands. Spins started parallel, so other magnetic orders weren't tried here. The 4f electrons of Er were held in the core. A structure is given by its space group, its conventional cell in Å and degrees, and one atom of each site, with its Wyckoff position and fractional coordinates. Wave vectors and meshes refer to the primitive cell that was calculated, which isn't always the one printed. An atom's neighbours are those within 1.2 times the distance of its nearest, with each distance scaled by the two atoms' covalent radii, and any within the sum of those radii.

S1, an ordered state, has 40 atoms in the cell that was calculated.
Its relaxation, from the learned potential's structure, with the volume in Å³/atom, the pressure in GPa, the largest force in eV/Å and the energy in meV/atom above the last step's:
20.377 -0.37 0.567 +2.15
19.982 -0.01 0.571 +1.83
19.911 +0.10 0.086 +0.19
19.941 -0.01 0.028 +0.09
20.003 -0.11 0.089 +0.03
20.003 -0.11 0.088 +0.03
19.605 +0.30 0.058 +0.41
19.968 -0.02 0.028 0.00
Relaxed:
P1; a 6.274, b 6.301, c 20.362, α 96.2, β 93.4, γ 90.5
Rb 0.517 0.891 0.375
Rb 0.983 0.820 0.194
Rb 0.838 0.296 0.857
Rb 0.038 0.384 0.364
Rb 0.365 0.805 0.865
Rb 0.505 0.332 0.201
Er 0.917 0.288 0.063
Er 0.430 0.340 0.995
Er 0.850 0.841 0.979
Er 0.498 0.787 0.079
Cl 0.539 0.389 0.366
Cl 0.868 0.789 0.844
Cl 0.013 0.882 0.359
Cl 0.334 0.300 0.858
Cl 0.481 0.839 0.214
Cl 0.009 0.325 0.202
O 0.059 0.540 0.997
O 0.634 0.466 0.085
O 0.189 0.551 0.062
O 0.509 0.490 0.673
O 0.543 0.513 0.732
O 0.549 0.676 0.978
O 0.300 0.179 0.491
O 0.729 0.453 0.545
O 0.133 0.786 0.703
O 0.719 0.941 0.519
O 0.884 0.423 0.513
O 0.035 0.291 0.717
O 0.159 0.077 0.997
O 0.798 0.953 0.079
O 0.289 0.088 0.061
O 0.574 0.013 0.724
O 0.548 0.999 0.664
O 0.714 0.163 0.973
O 0.903 0.933 0.539
O 0.307 0.693 0.556
O 0.006 0.248 0.657
O 0.313 0.196 0.551
O 0.296 0.678 0.496
O 0.963 0.741 0.674
Rb has 1 to 3 O at 2.73–3.41 Å (uncounted ones from 3.31); Er has 5 or 6 O at 2.13–2.42 Å; O–O contacts of 1.21–1.50 Å.
By those neighbours, the Rb polyhedra share corners with one another and form isolated groups and chains; the Er polyhedra share corners, edges and faces with one another and form sheets; no two Cl share an anion. All the bonds between cations and anions together form isolated groups, chains and sheets.

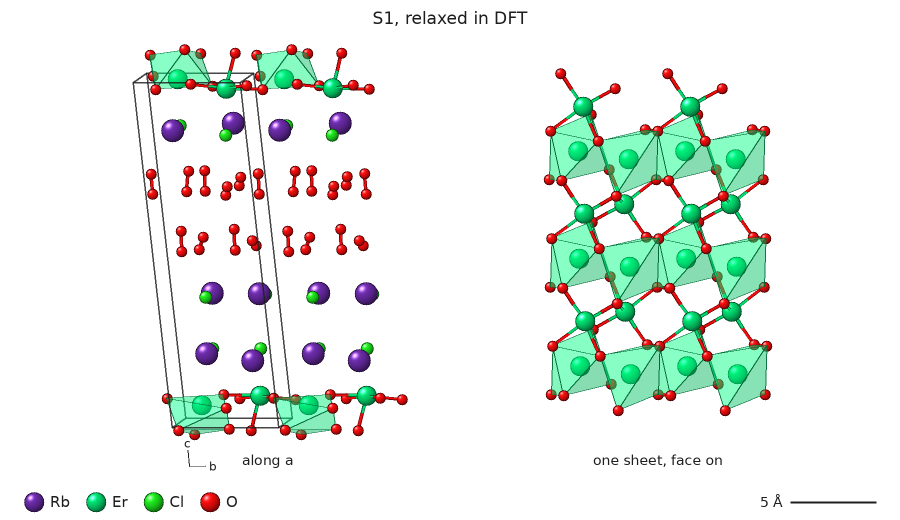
S1, relaxed in DFT, seen along a (left) and as one sheet, face on (right), with its conventional cell outlined. Polyhedra are drawn round Er where four to nine neighbours enclose it, and the bonds of Rb are left out.

Volume 19.97 Å³/atom. Energy +5.9 meV/atom above DFT's lowest, where the learned potential had 0.0 above its own lowest of these.
On the final k-mesh, 4×4×1, the largest force is 0.030 eV/Å.
The gap is 0.04 eV, and direct.
The valence top lies at k = (0.500, 0.000, 0.000) in the calculated cell's axes in the down spin, and is 89% O p and 9% Er p. Its inverse masses along x, y and z are 0.41, 0.66 and 0.01 per electron mass.
The conduction bottom lies at k = (0.500, 0.000, 0.000) in the calculated cell's axes in the down spin, and is 96% O p. Its inverse masses along x, y and z are 0.06, 0.44 and 0.00 per electron mass.
The net moment's size is 15.98 μB for the 40 atoms, with O 0.00 to 0.89 in the atoms' spheres.
The relaxation and the bands in r²SCAN+rVV10 took 16980 s on 16 CPU cores (Intel(R) Xeon(R) Processor), not counting earlier runs of it.
The density of states per eV and atom, smeared by 0.1 eV, against the energy in eV from the valence top. An orbital's share counts only what lies in the atoms' spheres. Energies with no states are left out. Columns: total, O p, Cl p, Rb d, Er p, Er d, up, down.
-8.0: 0.07 0.05 0.00 0.00 0.00 0.00 0.00 0.07
-7.8: 0.06 0.05 0.00 0.00 0.00 0.00 0.00 0.06
-7.6: 0.19 0.14 0.00 0.00 0.00 0.00 0.00 0.19
-7.4: 0.30 0.22 0.00 0.00 0.00 0.00 0.00 0.30
-7.2: 0.35 0.27 0.00 0.00 0.00 0.00 0.00 0.35
-7.0: 0.43 0.33 0.00 0.00 0.00 0.00 0.00 0.43
-6.8: 0.44 0.35 0.00 0.00 0.00 0.00 0.00 0.44
-6.6: 0.20 0.16 0.00 0.00 0.00 0.00 0.00 0.20
-6.4: 0.03 0.03 0.00 0.00 0.00 0.00 0.00 0.03
-5.8: 0.02 0.01 0.00 0.00 0.00 0.00 0.01 0.01
-5.6: 0.28 0.20 0.00 0.00 0.01 0.01 0.14 0.14
-5.4: 0.19 0.14 0.00 0.00 0.01 0.01 0.10 0.10
-5.2: 0.02 0.01 0.00 0.00 0.00 0.00 0.01 0.01
-5.0: 0.11 0.07 0.00 0.00 0.01 0.01 0.06 0.05
-4.8: 0.17 0.10 0.00 0.00 0.01 0.01 0.09 0.09
-4.6: 0.27 0.17 0.00 0.00 0.01 0.02 0.13 0.13
-4.4: 0.18 0.12 0.00 0.00 0.01 0.02 0.09 0.09
-4.2: 0.04 0.03 0.00 0.00 0.00 0.00 0.02 0.02
-4.0: 0.11 0.07 0.00 0.00 0.00 0.01 0.05 0.05
-3.8: 0.10 0.07 0.00 0.00 0.00 0.01 0.05 0.05
-3.6: 0.01 0.00 0.00 0.00 0.00 0.00 0.00 0.00
-3.4: 0.03 0.01 0.01 0.00 0.00 0.00 0.02 0.01
-3.2: 0.43 0.15 0.08 0.00 0.00 0.02 0.31 0.11
-3.0: 0.78 0.38 0.10 0.00 0.01 0.02 0.61 0.18
-2.8: 1.05 0.52 0.14 0.00 0.01 0.02 0.83 0.22
-2.6: 1.21 0.51 0.20 0.00 0.02 0.03 0.86 0.34
-2.4: 0.92 0.25 0.21 0.01 0.02 0.04 0.55 0.37
-2.2: 0.91 0.21 0.21 0.01 0.05 0.06 0.48 0.44
-2.0: 0.82 0.22 0.17 0.01 0.05 0.06 0.42 0.41
-1.8: 0.98 0.19 0.25 0.01 0.03 0.05 0.48 0.49
-1.6: 0.97 0.25 0.22 0.00 0.05 0.06 0.49 0.48
-1.4: 0.42 0.18 0.05 0.00 0.03 0.04 0.21 0.21
-1.2: 0.32 0.19 0.01 0.00 0.02 0.03 0.16 0.16
-1.0: 0.32 0.20 0.01 0.00 0.02 0.03 0.16 0.16
-0.8: 0.24 0.16 0.00 0.00 0.01 0.02 0.12 0.12
-0.6: 0.32 0.22 0.00 0.00 0.01 0.02 0.16 0.16
-0.4: 0.35 0.24 0.00 0.00 0.01 0.02 0.17 0.17
-0.2: 0.36 0.26 0.00 0.00 0.01 0.01 0.18 0.18
0.0: 0.14 0.10 0.00 0.00 0.00 0.00 0.04 0.11
0.2: 0.25 0.18 0.00 0.00 0.00 0.00 0.00 0.25
0.4: 0.37 0.27 0.00 0.00 0.00 0.00 0.00 0.37
0.6: 0.45 0.34 0.00 0.00 0.00 0.00 0.00 0.45
0.8: 0.51 0.40 0.00 0.00 0.00 0.00 0.00 0.51
1.0: 0.28 0.22 0.00 0.00 0.00 0.00 0.00 0.28
1.2: 0.06 0.05 0.00 0.00 0.00 0.00 0.00 0.06
3.8: 0.02 0.01 0.00 0.00 0.00 0.00 0.01 0.01
4.0: 0.17 0.07 0.00 0.00 0.01 0.02 0.08 0.08
4.2: 0.27 0.12 0.00 0.01 0.01 0.03 0.13 0.14
4.4: 0.04 0.02 0.00 0.00 0.00 0.00 0.02 0.02
4.8: 0.01 0.00 0.00 0.00 0.00 0.00 0.01 0.00
5.0: 0.02 0.00 0.00 0.00 0.00 0.01 0.01 0.01
5.2: 0.13 0.01 0.00 0.00 0.00 0.06 0.07 0.06
5.4: 0.20 0.01 0.00 0.01 0.00 0.09 0.10 0.10
5.6: 0.23 0.02 0.00 0.01 0.00 0.08 0.13 0.09
5.8: 0.30 0.02 0.00 0.02 0.00 0.07 0.17 0.14
6.0: 0.36 0.02 0.00 0.03 0.01 0.08 0.21 0.15
6.2: 0.59 0.04 0.01 0.05 0.01 0.16 0.31 0.28
6.4: 0.54 0.04 0.01 0.04 0.01 0.13 0.28 0.25
6.6: 0.57 0.04 0.01 0.04 0.01 0.12 0.32 0.25
6.8: 0.59 0.05 0.01 0.04 0.01 0.12 0.32 0.27
7.0: 0.61 0.05 0.01 0.05 0.01 0.11 0.33 0.28
7.2: 0.60 0.05 0.01 0.05 0.01 0.11 0.31 0.29
7.4: 0.64 0.06 0.01 0.05 0.01 0.15 0.32 0.32
7.6: 0.67 0.06 0.01 0.06 0.01 0.17 0.32 0.35
7.8: 0.64 0.06 0.01 0.06 0.01 0.15 0.31 0.33
8.0: 0.51 0.05 0.01 0.05 0.01 0.12 0.26 0.25
8.2: 0.55 0.04 0.01 0.07 0.02 0.12 0.26 0.29

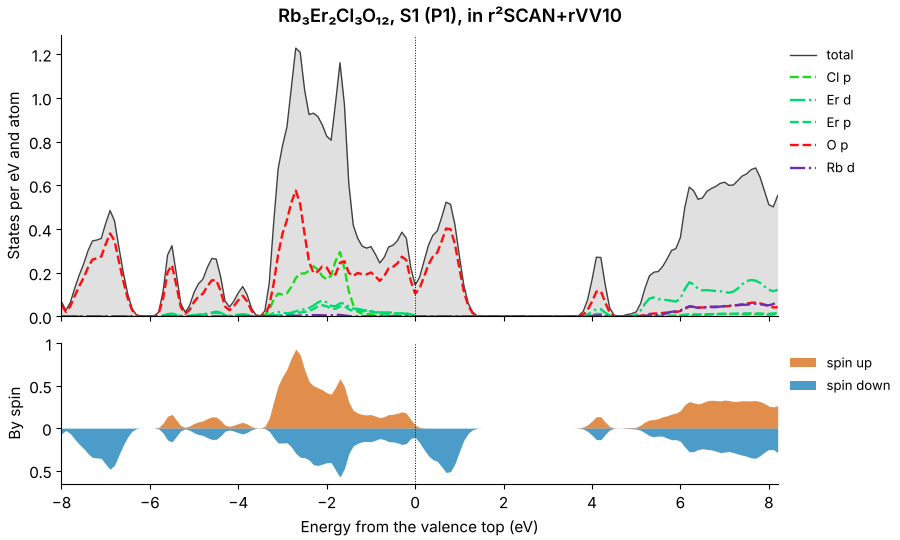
Density of states of S1, smeared by 0.1 eV. The gap on the k-mesh is 0.04 eV. The valence top has most weight on O p, and the conduction bottom on O p. No bands along a path were calculated for this cell of 40 atoms.

S138, an ordered state, has 40 atoms in the cell that was calculated.
Relaxed:
P1; a 6.757, b 6.778, c 18.929, α 86.1, β 80.7, γ 68.4
Rb 0.093 0.434 0.373
Rb 0.048 0.702 0.865
Rb 0.905 0.186 0.226
Rb 0.597 0.930 0.365
Rb 0.569 0.185 0.870
Rb 0.406 0.681 0.220
Er 0.510 0.698 0.001
Er 0.418 0.158 0.076
Er 0.026 0.209 0.988
Er 0.941 0.638 0.076
Cl 0.098 0.931 0.368
Cl 0.079 0.202 0.842
Cl 0.593 0.435 0.369
Cl 0.912 0.688 0.223
Cl 0.410 0.189 0.223
Cl 0.549 0.676 0.853
O 0.935 0.930 0.008
O 0.588 0.814 0.094
O 0.738 0.128 0.009
O 0.946 0.380 0.679
O 0.944 0.544 0.701
O 0.849 0.544 0.984
O 0.190 0.592 0.524
O 0.694 0.699 0.571
O 0.450 0.402 0.656
O 0.742 0.123 0.521
O 0.715 0.695 0.506
O 0.845 0.985 0.730
O 0.305 0.493 0.005
O 0.061 0.289 0.093
O 0.322 0.541 0.080
O 0.441 0.952 0.702
O 0.313 0.867 0.700
O 0.363 0.028 0.984
O 0.846 0.234 0.523
O 0.288 0.135 0.564
O 0.870 0.992 0.666
O 0.212 0.746 0.545
O 0.310 0.142 0.499
O 0.432 0.403 0.721
Rb has 1 to 5 O at 2.72–3.51 Å (uncounted ones from 3.35); Er has 5 or 6 O at 2.11–2.49 Å; O–O contacts of 1.21–1.51 Å.
By those neighbours, the Rb polyhedra share corners with one another and form isolated groups and chains; the Er polyhedra share corners, edges and faces with one another and form sheets; no two Cl share an anion. All the bonds between cations and anions together form isolated groups, chains and sheets.
Volume 19.89 Å³/atom. Energy +14.8 meV/atom above DFT's lowest, where the learned potential had +17.6 above its own lowest of these.
On the final k-mesh, 4×4×2, the largest force is 0.024 eV/Å.
The gap is 0.03 eV, and the smallest direct one 0.13 eV.
The valence top lies at k = (0.500, 0.500, 0.000) in the calculated cell's axes in the down spin, and is 93% O p and 5% Er p. Its inverse masses along x, y and z are 0.25, 0.34 and 0.00 per electron mass.
The conduction bottom lies at k = (0.000, 0.000, 0.500) in the calculated cell's axes in the down spin, and is 96% O p. Its inverse masses along x, y and z are 0.37, 0.28 and 0.00 per electron mass.
The net moment's size is 16.00 μB for the 40 atoms, with O 0.00 to 0.89 in the atoms' spheres.
The relaxation and the bands in r²SCAN+rVV10 took 20860 s on 16 CPU cores (Intel(R) Xeon(R) Processor), not counting earlier runs of it.

S17, an ordered state, has 40 atoms in the cell that was calculated.
Relaxed:
P1; a 6.263, b 6.292, c 21.121, α 85.6, β 82.8, γ 89.5
Rb 0.472 0.589 0.655
Rb 0.182 0.372 0.142
Rb 0.907 0.546 0.813
Rb 0.968 0.088 0.641
Rb 0.695 0.866 0.133
Rb 0.390 0.051 0.816
Er 0.211 0.901 0.025
Er 0.882 0.015 0.929
Er 0.796 0.411 0.010
Er 0.298 0.504 0.945
Cl 0.463 0.089 0.652
Cl 0.191 0.871 0.158
Cl 0.971 0.585 0.656
Cl 0.413 0.551 0.810
Cl 0.892 0.047 0.797
Cl 0.678 0.365 0.142
O 0.019 0.339 0.923
O 0.569 0.240 0.946
O 0.182 0.849 0.928
O 0.175 0.549 0.383
O 0.293 0.640 0.340
O 0.426 0.212 0.008
O 0.373 0.946 0.460
O 0.321 0.485 0.520
O 0.901 0.489 0.275
O 0.753 0.314 0.450
O 0.176 0.362 0.517
O 0.492 0.060 0.276
O 0.525 0.676 0.009
O 0.076 0.575 0.032
O 0.668 0.703 0.946
O 0.813 0.917 0.372
O 0.929 0.019 0.331
O 0.911 0.065 0.026
O 0.666 0.410 0.409
O 0.890 0.874 0.512
O 0.368 0.207 0.279
O 0.291 0.046 0.418
O 0.759 0.734 0.514
O 0.760 0.619 0.271
Rb has 1 or 2 O at 2.72–3.35 Å (uncounted ones from 3.27); Er has 5 or 6 O at 2.13–2.42 Å; O–O contacts of 1.21–1.50 Å.
By those neighbours, no two Rb share an anion; the Er polyhedra share corners, edges and faces with one another and form sheets; no two Cl share an anion. All the bonds between cations and anions together form isolated groups and sheets.
Volume 20.58 Å³/atom. Energy +8.7 meV/atom above DFT's lowest, where the learned potential had +1.6 above its own lowest of these.
On the final k-mesh, 4×4×1, the largest force is 0.028 eV/Å.
The gap is 0.09 eV, and the smallest direct one 0.25 eV.
The valence top lies at k = (0.500, 0.000, 0.000) in the calculated cell's axes in the down spin, and is 89% O p and 9% Er p. Its inverse masses along x, y and z are 0.40, 0.66 and 0.00 per electron mass.
The conduction bottom lies at k = (0.000, 0.500, 0.000) in the calculated cell's axes in the down spin, and is 98% O p. Its inverse masses along x, y and z are 0.21, 0.40 and 0.00 per electron mass.
The net moment's size is 16.00 μB for the 40 atoms, with O 0.00 to 0.88 in the atoms' spheres.
The relaxation and the bands in r²SCAN+rVV10 took 28101 s on 16 CPU cores (AMD EPYC).

S18, an ordered state, has 40 atoms in the cell that was calculated.
Relaxed:
P1; a 6.218, b 6.267, c 21.264, α 94.5, β 97.9, γ 91.2
Rb 0.990 0.665 0.347
Rb 0.263 0.942 0.860
Rb 0.873 0.131 0.189
Rb 0.473 0.157 0.348
Rb 0.718 0.464 0.861
Rb 0.417 0.615 0.180
Er 0.328 0.488 0.987
Er 0.814 0.586 0.057
Er 0.767 0.012 0.983
Er 0.377 0.063 0.061
Cl 0.977 0.167 0.356
Cl 0.211 0.443 0.855
Cl 0.485 0.654 0.335
Cl 0.369 0.116 0.191
Cl 0.927 0.629 0.191
Cl 0.764 0.963 0.852
O 0.693 0.925 0.074
O 0.182 0.732 0.059
O 0.534 0.405 0.073
O 0.525 0.637 0.612
O 0.439 0.727 0.654
O 0.108 0.814 0.995
O 0.252 0.034 0.537
O 0.273 0.566 0.478
O 0.877 0.582 0.725
O 0.888 0.400 0.547
O 0.418 0.440 0.477
O 0.320 0.144 0.723
O 0.960 0.343 0.984
O 0.450 0.149 0.970
O 0.036 0.262 0.048
O 0.900 0.005 0.625
O 0.822 0.105 0.666
O 0.610 0.668 0.970
O 0.011 0.499 0.589
O 0.682 0.963 0.481
O 0.434 0.301 0.720
O 0.374 0.135 0.578
O 0.812 0.823 0.482
O 0.033 0.701 0.725
Rb has 1 or 2 O at 2.70–3.31 Å (uncounted ones from 3.25); Er has 6 O at 2.14–2.49 Å; O–O contacts of 1.21–1.51 Å.
By those neighbours, no two Rb share an anion; the Er polyhedra share corners and edges with one another and form sheets; no two Cl share an anion. All the bonds between cations and anions together form isolated groups and sheets.
Volume 20.44 Å³/atom. Energy +9.2 meV/atom above DFT's lowest, where the learned potential had +1.9 above its own lowest of these.
On the final k-mesh, 4×4×1, the largest force is 0.031 eV/Å.
The gap is 0.12 eV, and direct.
The valence top lies at k = (0.000, 0.500, 0.000) in the calculated cell's axes in the down spin, and is 90% O p and 4% Er d. Its inverse masses along x, y and z are 0.10, 0.12 and 0.00 per electron mass.
The conduction bottom lies at k = (0.000, 0.500, 0.000) in the calculated cell's axes in the down spin, and is 98% O p. Its inverse masses along x, y and z are 0.22, 0.40 and 0.00 per electron mass.
The net moment's size is 16.00 μB for the 40 atoms, with O 0.00 to 0.88 in the atoms' spheres.
The relaxation and the bands in r²SCAN+rVV10 took 14690 s on 16 CPU cores (AMD EPYC), not counting earlier runs of it.

S2, an ordered state, has 40 atoms in the cell that was calculated.
Its relaxation, from the learned potential's structure, with the volume in Å³/atom, the pressure in GPa, the largest force in eV/Å and the energy in meV/atom above the last step's:
20.509 -0.37 0.585 +2.89
20.101 +0.01 0.593 +2.69
20.065 +0.08 0.088 +0.84
20.033 +0.03 0.079 +0.57
20.058 -0.23 0.266 +0.36
20.004 -0.14 0.163 +0.24
19.974 -0.04 0.090 +0.13
20.006 -0.04 0.081 +0.11
19.994 -0.03 0.082 +0.08
19.970 -0.03 0.074 +0.02
19.970 -0.03 0.073 +0.03
19.573 +0.39 0.102 +0.48
19.960 -0.03 0.015 0.00
Relaxed:
P1; a 6.263, b 6.307, c 20.309, α 92.9, β 94.7, γ 90.4
Rb 0.407 0.890 0.727
Rb 0.936 0.049 0.055
Rb 0.968 0.569 0.224
Rb 0.422 0.541 0.061
Rb 0.917 0.399 0.720
Rb 0.479 0.069 0.236
Er 0.399 0.426 0.856
Er 0.943 0.514 0.923
Er 0.370 0.023 0.940
Er 0.971 0.917 0.840
Cl 0.975 0.069 0.220
Cl 0.895 0.899 0.704
Cl 0.447 0.041 0.075
Cl 0.468 0.567 0.226
Cl 0.918 0.548 0.062
Cl 0.420 0.391 0.717
O 0.237 0.347 0.946
O 0.670 0.690 0.857
O 0.272 0.082 0.839
O 0.293 0.739 0.411
O 0.238 0.237 0.413
O 0.070 0.857 0.940
O 0.546 0.693 0.583
O 0.195 0.066 0.587
O 0.794 0.396 0.358
O 0.618 0.740 0.532
O 0.116 0.993 0.535
O 0.720 0.900 0.363
O 0.671 0.250 0.922
O 0.104 0.592 0.833
O 0.769 0.228 0.857
O 0.808 0.957 0.417
O 0.735 0.459 0.410
O 0.571 0.712 0.921
O 0.108 0.495 0.529
O 0.688 0.202 0.580
O 0.284 0.286 0.359
O 0.059 0.556 0.583
O 0.587 0.237 0.528
O 0.215 0.784 0.358
Rb has 1 to 4 O at 2.72–3.87 Å (uncounted ones from 3.29); Er has 5 or 6 O at 2.13–2.42 Å; O–O contacts of 1.21–1.50 Å.
By those neighbours, the Rb polyhedra share corners with one another and form isolated groups and sheets; the Er polyhedra share corners, edges and faces with one another and form sheets; no two Cl share an anion. All the bonds between cations and anions together form isolated groups and sheets.

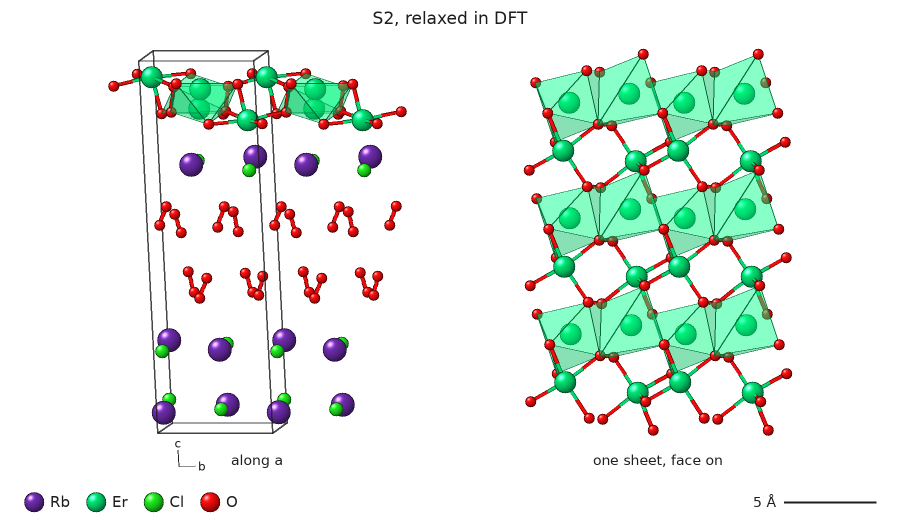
S2, relaxed in DFT, seen along a (left) and as one sheet, face on (right), with its conventional cell outlined. Polyhedra are drawn round Er where four to nine neighbours enclose it, and the bonds of Rb are left out.

Volume 19.96 Å³/atom. Energy +4.9 meV/atom above DFT's lowest, where the learned potential had +0.1 above its own lowest of these.
On the final k-mesh, 4×4×1, the largest force is 0.019 eV/Å.
The gap is 0.13 eV, and the smallest direct one 0.20 eV.
The valence top lies at k = (0.500, 0.000, 0.000) in the calculated cell's axes in the down spin, and is 89% O p and 9% Er p. Its inverse masses along x, y and z are 0.39, 0.64 and 0.00 per electron mass.
The conduction bottom lies at k = (0.000, 0.000, 0.000) in the calculated cell's axes in the down spin, and is 97% O p. Its inverse masses along x, y and z are 0.14, 0.27 and 0.00 per electron mass.
The net moment's size is 16.00 μB for the 40 atoms, with O 0.00 to 0.88 in the atoms' spheres.
The relaxation and the bands in r²SCAN+rVV10 took 12675 s on 16 CPU cores (AMD EPYC), not counting earlier runs of it.
The density of states per eV and atom, smeared by 0.1 eV, against the energy in eV from the valence top. An orbital's share counts only what lies in the atoms' spheres. Energies with no states are left out. Columns: total, O p, Cl p, Rb d, Er p, Er d, up, down.
-8.0: 0.04 0.03 0.00 0.00 0.00 0.00 0.00 0.04
-7.8: 0.08 0.06 0.00 0.00 0.00 0.00 0.00 0.08
-7.6: 0.27 0.20 0.00 0.00 0.00 0.00 0.00 0.27
-7.4: 0.30 0.22 0.00 0.00 0.00 0.00 0.00 0.30
-7.2: 0.31 0.24 0.00 0.00 0.00 0.00 0.00 0.31
-7.0: 0.34 0.26 0.00 0.00 0.00 0.00 0.00 0.34
-6.8: 0.43 0.34 0.00 0.00 0.00 0.00 0.00 0.43
-6.6: 0.24 0.19 0.00 0.00 0.00 0.00 0.00 0.24
-6.4: 0.03 0.02 0.00 0.00 0.00 0.00 0.00 0.03
-5.8: 0.01 0.01 0.00 0.00 0.00 0.00 0.01 0.01
-5.6: 0.25 0.18 0.00 0.00 0.01 0.01 0.13 0.13
-5.4: 0.22 0.16 0.00 0.00 0.01 0.01 0.11 0.11
-5.2: 0.02 0.01 0.00 0.00 0.00 0.00 0.01 0.01
-5.0: 0.10 0.06 0.00 0.00 0.01 0.01 0.05 0.05
-4.8: 0.17 0.10 0.00 0.00 0.01 0.01 0.08 0.08
-4.6: 0.26 0.16 0.00 0.00 0.01 0.02 0.13 0.13
-4.4: 0.20 0.13 0.00 0.00 0.01 0.02 0.10 0.10
-4.2: 0.04 0.03 0.00 0.00 0.00 0.00 0.02 0.02
-4.0: 0.10 0.07 0.00 0.00 0.00 0.01 0.05 0.05
-3.8: 0.11 0.08 0.00 0.00 0.00 0.01 0.05 0.05
-3.6: 0.01 0.01 0.00 0.00 0.00 0.00 0.00 0.00
-3.4: 0.01 0.00 0.00 0.00 0.00 0.00 0.01 0.00
-3.2: 0.33 0.09 0.07 0.00 0.00 0.01 0.22 0.10
-3.0: 0.85 0.44 0.10 0.00 0.01 0.02 0.68 0.17
-2.8: 1.21 0.65 0.14 0.00 0.01 0.02 1.00 0.22
-2.6: 1.10 0.46 0.18 0.00 0.02 0.03 0.78 0.33
-2.4: 0.85 0.18 0.21 0.01 0.02 0.04 0.47 0.38
-2.2: 0.93 0.19 0.23 0.01 0.05 0.06 0.48 0.45
-2.0: 0.86 0.23 0.18 0.01 0.05 0.07 0.43 0.43
-1.8: 1.05 0.19 0.28 0.01 0.03 0.05 0.52 0.53
-1.6: 0.91 0.26 0.20 0.00 0.05 0.06 0.47 0.45
-1.4: 0.39 0.19 0.04 0.00 0.03 0.04 0.20 0.20
-1.2: 0.32 0.20 0.01 0.00 0.02 0.03 0.16 0.16
-1.0: 0.33 0.21 0.01 0.00 0.02 0.03 0.16 0.16
-0.8: 0.25 0.17 0.00 0.00 0.01 0.02 0.12 0.12
-0.6: 0.31 0.22 0.00 0.00 0.01 0.02 0.16 0.16
-0.4: 0.34 0.24 0.00 0.00 0.01 0.02 0.17 0.17
-0.2: 0.37 0.26 0.00 0.00 0.01 0.01 0.18 0.18
0.0: 0.10 0.07 0.00 0.00 0.00 0.00 0.04 0.06
0.2: 0.20 0.15 0.00 0.00 0.00 0.00 0.00 0.20
0.4: 0.43 0.32 0.00 0.00 0.00 0.00 0.00 0.43
0.6: 0.58 0.44 0.00 0.00 0.00 0.00 0.00 0.58
0.8: 0.60 0.47 0.00 0.00 0.00 0.00 0.00 0.60
1.0: 0.17 0.14 0.00 0.00 0.00 0.00 0.00 0.17
3.8: 0.03 0.01 0.00 0.00 0.00 0.00 0.02 0.02
4.0: 0.20 0.08 0.00 0.00 0.01 0.02 0.10 0.10
4.2: 0.24 0.11 0.00 0.00 0.01 0.03 0.12 0.12
4.4: 0.02 0.01 0.00 0.00 0.00 0.00 0.01 0.01
4.8: 0.01 0.00 0.00 0.00 0.00 0.00 0.01 0.00
5.0: 0.02 0.00 0.00 0.00 0.00 0.01 0.01 0.01
5.2: 0.12 0.01 0.00 0.00 0.00 0.05 0.07 0.05
5.4: 0.20 0.01 0.00 0.01 0.00 0.09 0.10 0.10
5.6: 0.23 0.02 0.00 0.01 0.00 0.08 0.13 0.09
5.8: 0.29 0.02 0.00 0.02 0.00 0.07 0.17 0.13
6.0: 0.35 0.02 0.00 0.03 0.01 0.08 0.20 0.15
6.2: 0.61 0.05 0.01 0.05 0.01 0.16 0.33 0.28
6.4: 0.54 0.04 0.01 0.04 0.01 0.13 0.28 0.26
6.6: 0.56 0.04 0.01 0.04 0.01 0.12 0.30 0.26
6.8: 0.56 0.04 0.01 0.04 0.01 0.11 0.33 0.23
7.0: 0.60 0.05 0.01 0.04 0.01 0.11 0.32 0.28
7.2: 0.61 0.05 0.01 0.05 0.01 0.12 0.32 0.30
7.4: 0.66 0.06 0.01 0.05 0.01 0.15 0.33 0.33
7.6: 0.65 0.06 0.01 0.05 0.01 0.17 0.31 0.34
7.8: 0.65 0.06 0.01 0.06 0.01 0.16 0.31 0.34
8.0: 0.56 0.05 0.01 0.06 0.01 0.13 0.28 0.28
8.2: 0.58 0.05 0.01 0.07 0.02 0.12 0.27 0.31

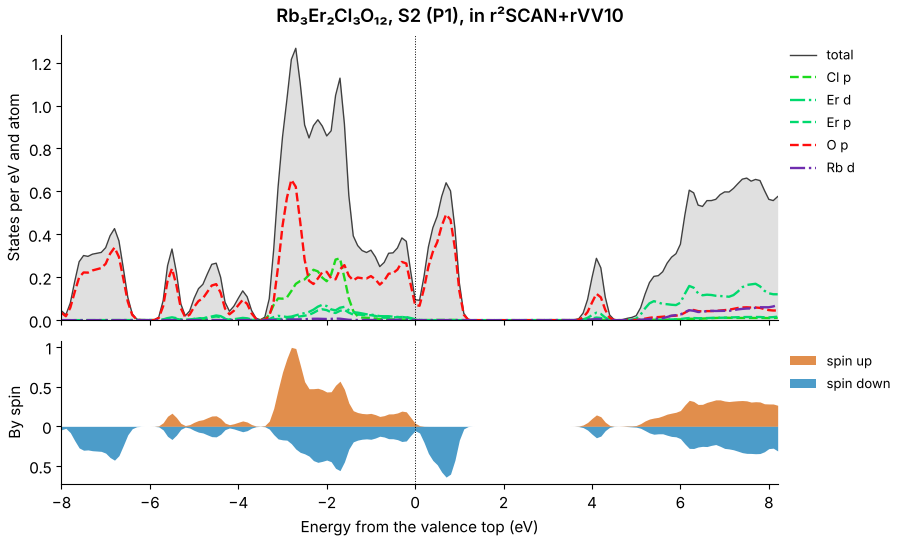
Density of states of S2, smeared by 0.1 eV. The gap on the k-mesh is 0.13 eV. The valence top has most weight on O p, and the conduction bottom on O p. No bands along a path were calculated for this cell of 40 atoms.

S242, an ordered state, has 40 atoms in the cell that was calculated.
Relaxed:
P1; a 6.229, b 7.342, c 18.377, α 97.9, β 95.0, γ 99.4
Rb 0.817 0.602 0.172
Rb 0.174 0.295 0.831
Rb 0.456 0.801 0.826
Rb 0.775 0.541 0.686
Rb 0.493 0.895 0.322
Rb 0.070 0.128 0.169
Er 0.518 0.069 0.064
Er 0.371 0.613 0.029
Er 0.710 0.353 0.950
Er 0.881 0.812 0.985
Cl 0.312 0.588 0.179
Cl 0.594 0.191 0.209
Cl 0.260 0.485 0.685
Cl 0.655 0.241 0.801
Cl 0.999 0.931 0.313
Cl 0.974 0.853 0.838
O 0.852 0.129 0.006
O 0.980 0.539 0.024
O 0.655 0.033 0.953
O 0.043 0.539 0.947
O 0.491 0.190 0.526
O 0.793 0.908 0.474
O 0.014 0.317 0.495
O 0.218 0.964 0.692
O 0.592 0.368 0.383
O 0.167 0.532 0.368
O 0.812 0.099 0.641
O 0.498 0.601 0.530
O 0.656 0.523 0.370
O 0.068 0.411 0.320
O 0.729 0.941 0.645
O 0.368 0.704 0.520
O 0.923 0.437 0.523
O 0.274 0.015 0.636
O 0.371 0.098 0.474
O 0.946 0.842 0.497
O 0.669 0.823 0.073
O 0.488 0.342 0.033
O 0.573 0.597 0.936
O 0.222 0.889 0.038
Rb has 3 to 6 O at 2.76–3.79 Å (uncounted ones from 3.59); Er has 5 to 7 O at 2.06–2.43 Å; O–O contacts of 1.21–1.51 Å.
By those neighbours, the Rb polyhedra share corners with one another and form isolated groups and chains; the Er polyhedra share corners, edges and faces with one another and form sheets; no two Cl share an anion. All the bonds between cations and anions together form isolated groups and sheets.
Volume 20.40 Å³/atom. Energy +19.9 meV/atom above DFT's lowest, where the learned potential had +18.5 above its own lowest of these.
On the final k-mesh, 4×3×2, the largest force is 0.018 eV/Å.
The gap is 0.54 eV, and the smallest direct one 0.61 eV.
The valence top lies at k = (-0.250, 0.333, 0.000) in the calculated cell's axes in the down spin, and is 81% O p, 10% Er p and 5% Er d. Its inverse masses along x, y and z are 0.10, 0.13 and 0.00 per electron mass.
The conduction bottom lies at k = (0.000, 0.000, 0.500) in the calculated cell's axes in the down spin, and is 97% O p. Its inverse masses along x, y and z are 0.19, 0.34 and 0.00 per electron mass.
The net moment's size is 16.00 μB for the 40 atoms, with O 0.00 to 0.89 in the atoms' spheres.
The relaxation and the bands in r²SCAN+rVV10 took 9458 s on 16 CPU cores (AMD EPYC), not counting earlier runs of it.

S25, an ordered state, has 40 atoms in the cell that was calculated.
Its relaxation, from the learned potential's structure, with the volume in Å³/atom, the pressure in GPa, the largest force in eV/Å and the energy in meV/atom above the last step's:
21.393 -0.24 0.603 +2.50
21.015 +0.01 0.636 +2.17
20.877 +0.07 0.129 +0.31
20.901 -0.06 0.031 +0.13
20.818 -0.08 0.039 0.00
Relaxed:
P1; a 6.350, b 6.604, c 20.278, α 85.8, β 83.3, γ 81.0
Rb 0.404 0.826 0.364
Rb 0.977 0.866 0.188
Rb 0.044 0.438 0.860
Rb 0.925 0.349 0.349
Rb 0.591 0.868 0.879
Rb 0.525 0.288 0.203
Er 0.992 0.447 0.049
Er 0.577 0.291 0.014
Er 0.026 0.944 0.999
Er 0.542 0.793 0.065
Cl 0.420 0.325 0.367
Cl 0.095 0.932 0.859
Cl 0.907 0.850 0.350
Cl 0.539 0.382 0.878
Cl 0.475 0.798 0.205
Cl 0.028 0.355 0.187
O 0.300 0.607 0.006
O 0.659 0.473 0.087
O 0.197 0.697 0.071
O 0.014 0.226 0.638
O 0.915 0.303 0.687
O 0.829 0.713 0.991
O 0.045 0.112 0.489
O 0.593 0.650 0.496
O 0.548 0.621 0.650
O 0.626 0.037 0.565
O 0.683 0.476 0.492
O 0.363 0.253 0.735
O 0.371 0.041 0.993
O 0.738 0.024 0.073
O 0.269 0.131 0.058
O 0.847 0.725 0.743
O 0.910 0.825 0.694
O 0.911 0.264 0.977
O 0.516 0.177 0.593
O 0.016 0.642 0.554
O 0.488 0.096 0.740
O 0.216 0.025 0.504
O 0.135 0.562 0.509
O 0.362 0.667 0.640
Rb has 1 to 4 O at 2.67–3.69 Å (uncounted ones from 3.25); Er has 6 O at 2.12–2.57 Å (uncounted ones from 2.60); O–O contacts of 1.21–1.51 Å.
By those neighbours, the Rb polyhedra share corners with one another and form isolated groups; the Er polyhedra share edges with one another and form sheets; no two Cl share an anion. All the bonds between cations and anions together form isolated groups and sheets.

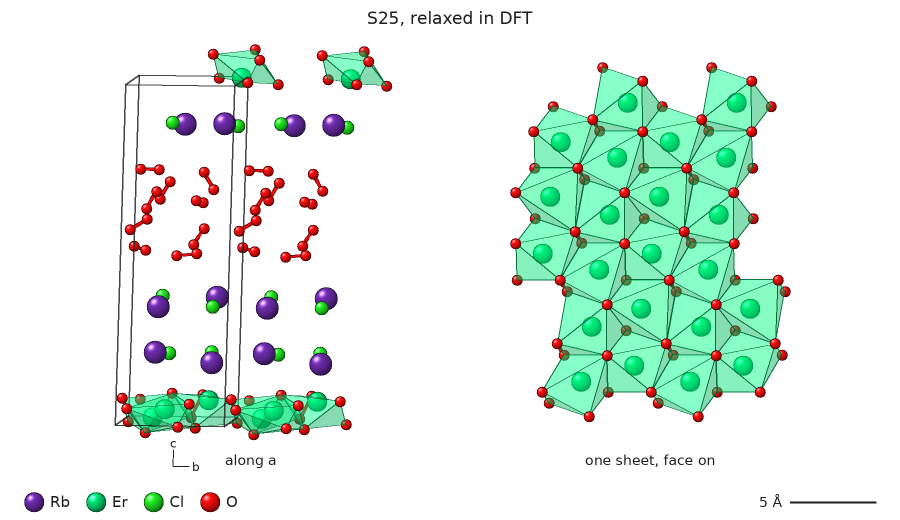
S25, relaxed in DFT, seen along a (left) and as one sheet, face on (right), with its conventional cell outlined. Polyhedra are drawn round Er, and the bonds of Rb are left out.

Volume 20.82 Å³/atom. Energy +4.5 meV/atom above DFT's lowest, where the learned potential had +2.9 above its own lowest of these.
On the final k-mesh, 4×4×1, the largest force is 0.040 eV/Å.
The gap is 0.29 eV, and the smallest direct one 0.30 eV.
The valence top lies at k = (0.500, 0.000, 0.000) in the calculated cell's axes in the down spin, and is 78% O p, 11% Er p and 9% Er d. Its inverse masses along x, y and z are 0.03, 0.61 and 0.00 per electron mass.
The conduction bottom lies at k = (0.500, 0.500, 0.000) in the calculated cell's axes in the down spin, and is 97% O p. Its inverse masses along x, y and z are 0.09, 0.06 and 0.00 per electron mass.
The net moment's size is 16.00 μB for the 40 atoms, with O 0.00 to 0.89 in the atoms' spheres.
The relaxation and the bands in r²SCAN+rVV10 took 30044 s on 16 CPU cores (Intel(R) Xeon(R) Processor @ 2.80GHz).
The density of states per eV and atom, smeared by 0.1 eV, against the energy in eV from the valence top. An orbital's share counts only what lies in the atoms' spheres. Energies with no states are left out. Columns: total, O p, Cl p, Rb d, Er d, up, down.
-8.0: 0.10 0.08 0.00 0.00 0.00 0.00 0.10
-7.6: 0.08 0.06 0.00 0.00 0.00 0.00 0.08
-7.4: 0.33 0.25 0.00 0.00 0.00 0.00 0.33
-7.2: 0.46 0.35 0.00 0.00 0.00 0.00 0.46
-7.0: 0.41 0.32 0.00 0.00 0.00 0.00 0.41
-6.8: 0.42 0.33 0.00 0.00 0.00 0.00 0.42
-6.6: 0.27 0.21 0.00 0.00 0.00 0.00 0.27
-6.4: 0.03 0.02 0.00 0.00 0.00 0.00 0.03
-5.8: 0.05 0.04 0.00 0.00 0.00 0.03 0.03
-5.6: 0.39 0.28 0.00 0.00 0.01 0.20 0.20
-5.4: 0.16 0.11 0.00 0.00 0.01 0.08 0.08
-5.2: 0.15 0.10 0.00 0.00 0.01 0.08 0.08
-5.0: 0.18 0.11 0.00 0.00 0.01 0.09 0.09
-4.8: 0.26 0.16 0.00 0.00 0.02 0.13 0.13
-4.6: 0.07 0.04 0.00 0.00 0.01 0.03 0.03
-4.4: 0.14 0.09 0.00 0.00 0.01 0.07 0.07
-4.2: 0.09 0.06 0.00 0.00 0.01 0.05 0.05
-4.0: 0.01 0.00 0.00 0.00 0.00 0.00 0.00
-3.2: 0.02 0.02 0.00 0.00 0.00 0.02 0.00
-3.0: 0.43 0.32 0.01 0.00 0.00 0.42 0.01
-2.8: 0.93 0.60 0.05 0.00 0.02 0.80 0.12
-2.6: 1.27 0.66 0.13 0.00 0.05 0.96 0.32
-2.4: 1.02 0.36 0.18 0.00 0.06 0.63 0.39
-2.2: 0.83 0.17 0.20 0.00 0.06 0.42 0.41
-2.0: 0.93 0.16 0.24 0.01 0.05 0.46 0.46
-1.8: 1.14 0.19 0.32 0.01 0.05 0.57 0.57
-1.6: 1.07 0.18 0.30 0.01 0.04 0.54 0.53
-1.4: 0.78 0.25 0.16 0.00 0.05 0.39 0.39
-1.2: 0.41 0.20 0.04 0.00 0.03 0.20 0.20
-1.0: 0.33 0.21 0.01 0.00 0.02 0.17 0.17
-0.8: 0.39 0.26 0.01 0.00 0.02 0.19 0.19
-0.6: 0.32 0.22 0.01 0.00 0.02 0.16 0.16
-0.4: 0.23 0.16 0.00 0.00 0.01 0.12 0.12
-0.2: 0.22 0.16 0.00 0.00 0.01 0.11 0.11
0.0: 0.16 0.11 0.00 0.00 0.01 0.08 0.08
0.2: 0.11 0.08 0.00 0.00 0.00 0.00 0.10
0.4: 0.44 0.32 0.00 0.00 0.00 0.00 0.44
0.6: 0.52 0.39 0.00 0.00 0.00 0.00 0.52
0.8: 0.53 0.41 0.00 0.00 0.00 0.00 0.53
1.0: 0.36 0.28 0.00 0.00 0.00 0.00 0.36
1.2: 0.06 0.05 0.00 0.00 0.00 0.00 0.06
3.8: 0.01 0.01 0.00 0.00 0.00 0.01 0.01
4.0: 0.19 0.10 0.00 0.00 0.01 0.10 0.10
4.2: 0.27 0.15 0.00 0.01 0.01 0.13 0.13
4.4: 0.03 0.02 0.00 0.00 0.00 0.02 0.02
4.6: 0.01 0.00 0.00 0.00 0.00 0.01 0.00
4.8: 0.01 0.00 0.00 0.00 0.00 0.01 0.01
5.0: 0.09 0.01 0.00 0.00 0.03 0.05 0.04
5.2: 0.17 0.01 0.00 0.00 0.06 0.09 0.08
5.4: 0.16 0.01 0.00 0.00 0.03 0.10 0.06
5.6: 0.18 0.01 0.00 0.01 0.03 0.10 0.08
5.8: 0.33 0.02 0.00 0.02 0.07 0.18 0.15
6.0: 0.46 0.03 0.01 0.04 0.08 0.25 0.21
6.2: 0.48 0.03 0.01 0.04 0.10 0.25 0.23
6.4: 0.49 0.03 0.01 0.04 0.10 0.27 0.22
6.6: 0.53 0.04 0.01 0.04 0.11 0.28 0.24
6.8: 0.56 0.04 0.01 0.04 0.11 0.29 0.28
7.0: 0.54 0.04 0.01 0.05 0.10 0.28 0.26
7.2: 0.57 0.04 0.01 0.06 0.12 0.29 0.28
7.4: 0.58 0.03 0.01 0.06 0.13 0.28 0.30
7.6: 0.58 0.04 0.01 0.06 0.15 0.27 0.31
7.8: 0.62 0.04 0.01 0.06 0.18 0.32 0.30
8.0: 0.57 0.04 0.01 0.07 0.15 0.28 0.28
8.2: 0.55 0.03 0.01 0.07 0.14 0.27 0.28

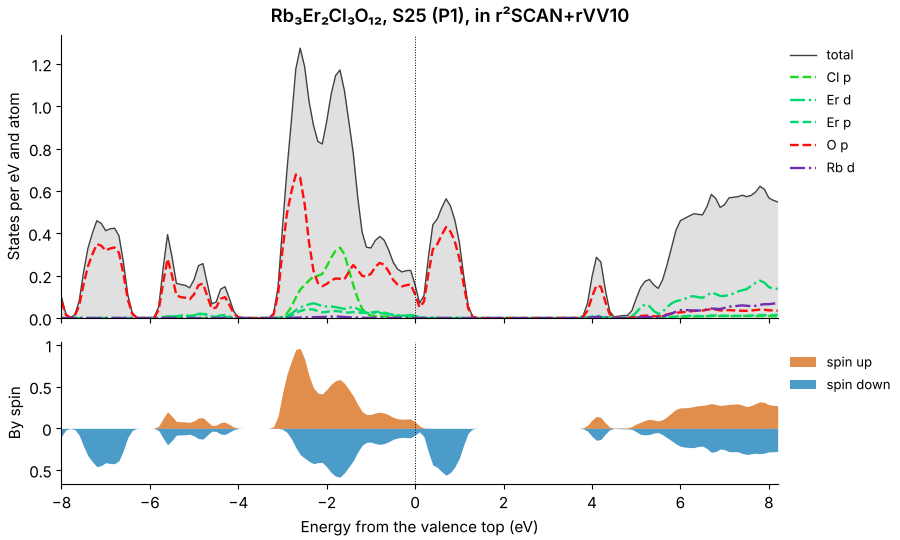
Density of states of S25, smeared by 0.1 eV. The gap on the k-mesh is 0.29 eV. The valence top has most weight on O p, and the conduction bottom on O p. No bands along a path were calculated for this cell of 40 atoms.

S3, an ordered state, has 40 atoms in the cell that was calculated.
Its relaxation, from the learned potential's structure, with the volume in Å³/atom, the pressure in GPa, the largest force in eV/Å and the energy in meV/atom above the last step's:
20.551 -0.24 0.596 +2.40
20.143 +0.12 0.615 +2.03
19.982 +0.14 0.125 +0.29
20.090 -0.04 0.076 +0.10
20.059 -0.04 0.035 0.00
Relaxed:
P1; a 6.340, b 6.608, c 19.506, α 83.7, β 87.1, γ 81.3
Rb 0.468 0.800 0.374
Rb 0.983 0.339 0.356
Rb 0.990 0.498 0.851
Rb 0.998 0.875 0.189
Rb 0.535 0.920 0.869
Rb 0.549 0.289 0.205
Er 0.978 0.476 0.047
Er 0.556 0.324 0.010
Er 0.000 0.981 0.994
Er 0.533 0.818 0.063
Cl 0.484 0.296 0.375
Cl 0.033 0.995 0.849
Cl 0.967 0.839 0.356
Cl 0.490 0.433 0.868
Cl 0.500 0.799 0.208
Cl 0.048 0.364 0.189
O 0.277 0.642 0.001
O 0.654 0.496 0.085
O 0.189 0.722 0.068
O 0.988 0.182 0.669
O 0.988 0.336 0.697
O 0.802 0.749 0.986
O 0.021 0.103 0.504
O 0.734 0.521 0.494
O 0.261 0.736 0.726
O 0.492 0.936 0.527
O 0.711 0.482 0.556
O 0.496 0.323 0.685
O 0.344 0.077 0.989
O 0.730 0.050 0.070
O 0.257 0.158 0.055
O 0.753 0.757 0.727
O 0.766 0.790 0.665
O 0.882 0.304 0.971
O 0.496 0.090 0.555
O 0.199 0.498 0.560
O 0.464 0.169 0.722
O 0.985 0.946 0.537
O 0.225 0.534 0.498
O 0.279 0.772 0.664
Rb has 1 to 4 O at 2.66–3.67 Å (uncounted ones from 3.29); Er has 6 O at 2.12–2.56 Å (uncounted ones from 2.63); O–O contacts of 1.21–1.51 Å.
By those neighbours, the Rb polyhedra share corners with one another and form isolated groups and chains; the Er polyhedra share edges with one another and form sheets; no two Cl share an anion. All the bonds between cations and anions together form isolated groups, chains and sheets.

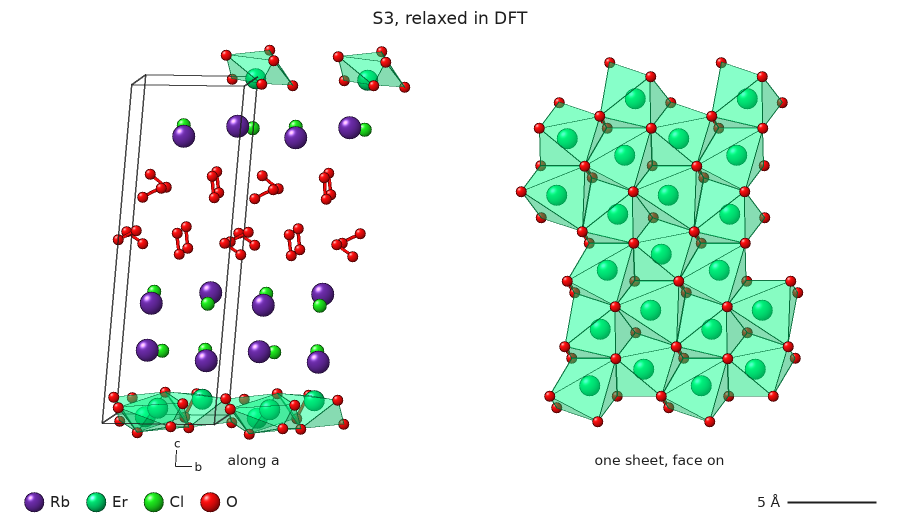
S3, relaxed in DFT, seen along a (left) and as one sheet, face on (right), with its conventional cell outlined. Polyhedra are drawn round Er, and the bonds of Rb are left out.

Volume 20.06 Å³/atom. Energy 0.0 meV/atom above DFT's lowest, where the learned potential had +0.3 above its own lowest of these.
On the final k-mesh, 4×4×2, the largest force is 0.042 eV/Å.
The gap is 0.11 eV, and the smallest direct one 0.12 eV.
The valence top lies at k = (0.500, 0.000, 0.000) in the calculated cell's axes in the down spin, and is 78% O p, 11% Er p and 8% Er d. Its inverse masses along x, y and z are 0.05, 0.64 and 0.00 per electron mass.
The conduction bottom lies at k = (0.000, 0.500, 0.500) in the calculated cell's axes in the down spin, and is 96% O p. Its inverse masses along x, y and z are 0.48, 0.01 and 0.00 per electron mass.
The net moment's size is 16.00 μB for the 40 atoms, with O 0.00 to 0.88 in the atoms' spheres.
The relaxation and the bands in r²SCAN+rVV10 took 28255 s on 16 CPU cores (AMD EPYC).
The density of states per eV and atom, smeared by 0.1 eV, against the energy in eV from the valence top. An orbital's share counts only what lies in the atoms' spheres. Energies with no states are left out. Columns: total, O p, Cl p, Rb d, Er d, up, down.
-8.0: 0.12 0.09 0.00 0.00 0.00 0.00 0.12
-7.8: 0.02 0.01 0.00 0.00 0.00 0.00 0.02
-7.6: 0.16 0.12 0.00 0.00 0.00 0.00 0.16
-7.4: 0.29 0.22 0.00 0.00 0.00 0.00 0.29
-7.2: 0.29 0.22 0.00 0.00 0.00 0.00 0.29
-7.0: 0.44 0.34 0.00 0.00 0.00 0.00 0.44
-6.8: 0.42 0.33 0.00 0.00 0.00 0.00 0.42
-6.6: 0.31 0.25 0.00 0.00 0.00 0.00 0.31
-6.4: 0.06 0.05 0.00 0.00 0.00 0.00 0.06
-5.8: 0.05 0.04 0.00 0.00 0.00 0.03 0.03
-5.6: 0.40 0.28 0.00 0.00 0.01 0.20 0.20
-5.4: 0.16 0.11 0.00 0.00 0.01 0.08 0.08
-5.2: 0.15 0.10 0.00 0.00 0.01 0.08 0.08
-5.0: 0.18 0.11 0.00 0.00 0.01 0.09 0.09
-4.8: 0.26 0.16 0.00 0.00 0.02 0.13 0.13
-4.6: 0.06 0.04 0.00 0.00 0.01 0.03 0.03
-4.4: 0.13 0.09 0.00 0.00 0.01 0.07 0.06
-4.2: 0.10 0.07 0.00 0.00 0.01 0.05 0.05
-4.0: 0.01 0.00 0.00 0.00 0.00 0.00 0.00
-3.2: 0.09 0.07 0.00 0.00 0.00 0.09 0.00
-3.0: 0.35 0.26 0.01 0.00 0.00 0.34 0.01
-2.8: 0.88 0.55 0.05 0.00 0.02 0.76 0.12
-2.6: 1.26 0.66 0.13 0.00 0.05 0.95 0.31
-2.4: 1.03 0.38 0.17 0.00 0.06 0.63 0.40
-2.2: 0.88 0.20 0.20 0.00 0.07 0.47 0.41
-2.0: 0.92 0.16 0.24 0.01 0.05 0.46 0.46
-1.8: 1.13 0.19 0.31 0.01 0.05 0.56 0.57
-1.6: 1.09 0.19 0.31 0.01 0.04 0.54 0.55
-1.4: 0.79 0.25 0.16 0.00 0.05 0.40 0.39
-1.2: 0.41 0.20 0.05 0.00 0.03 0.20 0.20
-1.0: 0.33 0.21 0.01 0.00 0.02 0.17 0.16
-0.8: 0.39 0.27 0.01 0.00 0.02 0.20 0.20
-0.6: 0.32 0.22 0.01 0.00 0.02 0.16 0.16
-0.4: 0.23 0.16 0.00 0.00 0.01 0.12 0.12
-0.2: 0.24 0.16 0.00 0.00 0.01 0.12 0.12
0.0: 0.17 0.12 0.00 0.00 0.01 0.07 0.10
0.2: 0.20 0.14 0.00 0.00 0.00 0.00 0.20
0.4: 0.29 0.21 0.00 0.00 0.00 0.00 0.29
0.6: 0.46 0.35 0.00 0.00 0.00 0.00 0.46
0.8: 0.57 0.44 0.00 0.00 0.00 0.00 0.57
1.0: 0.34 0.27 0.00 0.00 0.00 0.00 0.34
1.2: 0.11 0.09 0.00 0.00 0.00 0.00 0.11
3.8: 0.01 0.01 0.00 0.00 0.00 0.01 0.01
4.0: 0.21 0.11 0.00 0.00 0.01 0.11 0.10
4.2: 0.25 0.14 0.00 0.01 0.01 0.13 0.13
4.4: 0.02 0.01 0.00 0.00 0.00 0.01 0.01
4.6: 0.01 0.00 0.00 0.00 0.00 0.00 0.00
4.8: 0.01 0.00 0.00 0.00 0.00 0.01 0.01
5.0: 0.07 0.00 0.00 0.00 0.02 0.04 0.03
5.2: 0.17 0.01 0.00 0.00 0.07 0.08 0.08
5.4: 0.11 0.01 0.00 0.00 0.03 0.06 0.05
5.6: 0.12 0.01 0.00 0.01 0.03 0.07 0.05
5.8: 0.27 0.02 0.00 0.02 0.07 0.16 0.11
6.0: 0.41 0.03 0.01 0.03 0.08 0.23 0.18
6.2: 0.45 0.03 0.01 0.03 0.10 0.24 0.21
6.4: 0.48 0.03 0.01 0.04 0.10 0.27 0.21
6.6: 0.54 0.04 0.01 0.04 0.11 0.31 0.23
6.8: 0.61 0.05 0.01 0.05 0.12 0.34 0.27
7.0: 0.58 0.04 0.01 0.05 0.11 0.31 0.28
7.2: 0.59 0.04 0.01 0.06 0.11 0.29 0.30
7.4: 0.61 0.04 0.01 0.06 0.13 0.30 0.31
7.6: 0.60 0.04 0.01 0.06 0.14 0.31 0.29
7.8: 0.67 0.05 0.01 0.07 0.17 0.34 0.33
8.0: 0.59 0.04 0.01 0.07 0.15 0.29 0.31
8.2: 0.56 0.04 0.01 0.07 0.14 0.25 0.31

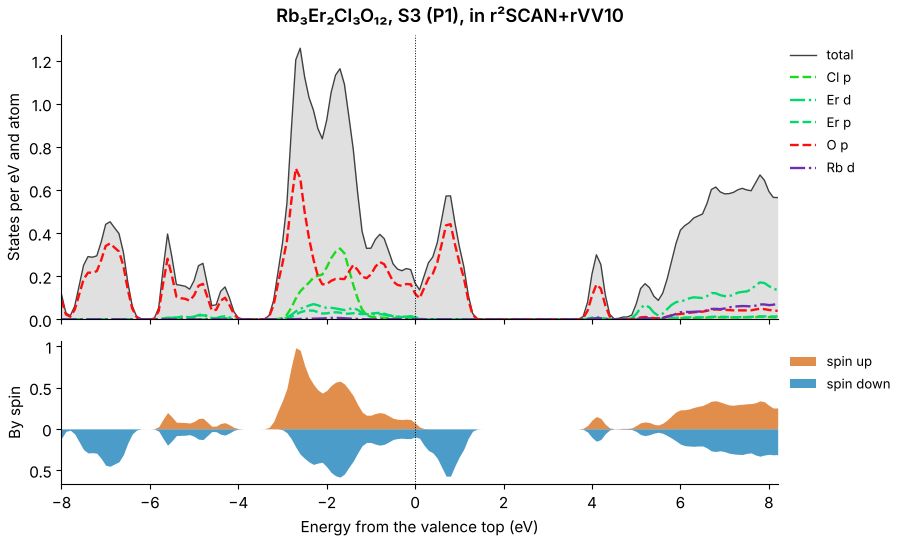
Density of states of S3, smeared by 0.1 eV. The gap on the k-mesh is 0.11 eV. The valence top has most weight on O p, and the conduction bottom on O p. No bands along a path were calculated for this cell of 40 atoms.

S4, an ordered state, has 40 atoms in the cell that was calculated.
Its relaxation, from the learned potential's structure, with the volume in Å³/atom, the pressure in GPa, the largest force in eV/Å and the energy in meV/atom above the last step's:
20.095 -0.33 0.392 +2.02
19.723 +0.05 0.401 +1.66
19.575 +0.14 0.123 +0.07
19.929 -0.11 0.276 +0.74
19.800 -0.07 0.033 +0.19
19.719 -0.03 0.038 +0.11
19.621 -0.01 0.072 +0.08
19.631 -0.04 0.100 +0.03
19.631 -0.04 0.095 +0.06
19.240 +0.48 0.067 +0.63
19.623 -0.03 0.033 0.00
Relaxed:
P1; a 6.243, b 6.264, c 20.250, α 96.0, β 94.7, γ 90.2
Rb 0.502 0.885 0.369
Rb 0.949 0.824 0.199
Rb 0.855 0.285 0.857
Rb 0.036 0.386 0.370
Rb 0.409 0.783 0.858
Rb 0.499 0.323 0.200
Er 0.909 0.297 0.068
Er 0.451 0.316 0.990
Er 0.888 0.819 0.990
Er 0.469 0.794 0.068
Cl 0.536 0.384 0.365
Cl 0.913 0.782 0.853
Cl 0.999 0.883 0.364
Cl 0.349 0.279 0.854
Cl 0.445 0.827 0.206
Cl 0.006 0.329 0.206
O 0.099 0.497 0.996
O 0.612 0.462 0.083
O 0.110 0.624 0.064
O 0.529 0.481 0.673
O 0.580 0.505 0.732
O 0.584 0.651 0.975
O 0.307 0.172 0.491
O 0.737 0.449 0.547
O 0.158 0.782 0.706
O 0.725 0.931 0.514
O 0.889 0.416 0.515
O 0.046 0.287 0.716
O 0.247 0.992 0.995
O 0.771 0.964 0.083
O 0.261 0.119 0.063
O 0.604 0.003 0.725
O 0.567 0.992 0.665
O 0.750 0.154 0.975
O 0.904 0.926 0.540
O 0.316 0.684 0.557
O 0.021 0.241 0.656
O 0.324 0.183 0.551
O 0.302 0.672 0.497
O 0.987 0.738 0.675
Rb has 2 or 3 O at 2.72–3.35 Å (uncounted ones from 3.32); Er has 6 O at 2.15–2.48 Å; O–O contacts of 1.21–1.51 Å.
By those neighbours, the Rb polyhedra share corners with one another and form isolated groups and chains; the Er polyhedra share corners and edges with one another and form sheets; no two Cl share an anion. All the bonds between cations and anions together form isolated groups, chains and sheets.

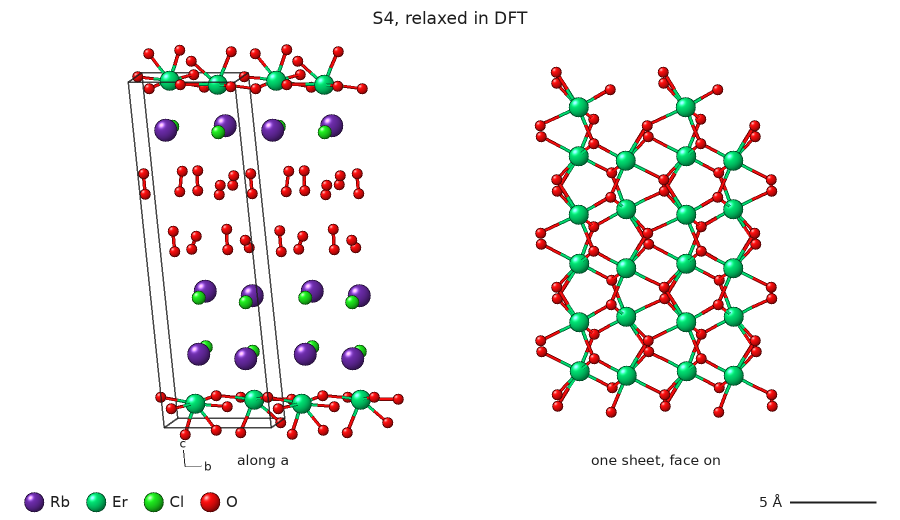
S4, relaxed in DFT, seen along a (left) and as one sheet, face on (right), with its conventional cell outlined. The bonds of Rb are left out.

Volume 19.62 Å³/atom. Energy +6.1 meV/atom above DFT's lowest, where the learned potential had +0.3 above its own lowest of these.
On the final k-mesh, 6×6×2, the largest force is 0.042 eV/Å.
The gap is 0.14 eV, and the smallest direct one 0.16 eV.
The valence top lies at k = (0.333, 0.000, 0.000) in the calculated cell's axes in the up spin, and is 90% O p and 5% Er d. Its inverse masses along x, y and z are 0.03, 0.11 and 0.00 per electron mass.
The conduction bottom lies at k = (0.500, 0.000, 0.000) in the calculated cell's axes in the down spin, and is 96% O p. Its inverse masses along x, y and z are 0.06, 0.47 and 0.00 per electron mass.
The net moment's size is 15.89 μB for the 40 atoms, with O -0.01 to 0.88 in the atoms' spheres.
The relaxation and the bands in r²SCAN+rVV10 took 21213 s on 16 CPU cores (AMD EPYC), not counting earlier runs of it.
The density of states per eV and atom, smeared by 0.1 eV, against the energy in eV from the valence top. An orbital's share counts only what lies in the atoms' spheres. Energies with no states are left out. Columns: total, O p, Cl p, Rb d, Er d, up, down.
-8.0: 0.26 0.20 0.00 0.00 0.00 0.00 0.26
-7.8: 0.03 0.02 0.00 0.00 0.00 0.00 0.03
-7.6: 0.10 0.08 0.00 0.00 0.00 0.00 0.10
-7.4: 0.23 0.17 0.00 0.00 0.00 0.00 0.23
-7.2: 0.30 0.23 0.00 0.00 0.00 0.00 0.30
-7.0: 0.34 0.26 0.00 0.00 0.00 0.00 0.34
-6.8: 0.44 0.34 0.00 0.00 0.00 0.00 0.44
-6.6: 0.39 0.31 0.00 0.00 0.00 0.00 0.39
-6.4: 0.16 0.13 0.00 0.00 0.00 0.00 0.16
-6.2: 0.02 0.02 0.00 0.00 0.00 0.00 0.02
-5.8: 0.01 0.01 0.00 0.00 0.00 0.01 0.01
-5.6: 0.28 0.20 0.00 0.00 0.01 0.14 0.14
-5.4: 0.20 0.15 0.00 0.00 0.01 0.10 0.10
-5.2: 0.10 0.06 0.00 0.00 0.01 0.05 0.05
-5.0: 0.19 0.12 0.00 0.00 0.01 0.09 0.09
-4.8: 0.29 0.18 0.00 0.00 0.02 0.14 0.14
-4.6: 0.18 0.11 0.00 0.00 0.01 0.09 0.09
-4.4: 0.09 0.06 0.00 0.00 0.01 0.05 0.05
-4.2: 0.13 0.09 0.00 0.00 0.01 0.06 0.06
-4.0: 0.02 0.01 0.00 0.00 0.00 0.01 0.01
-3.2: 0.05 0.02 0.01 0.00 0.00 0.04 0.01
-3.0: 0.52 0.22 0.08 0.00 0.02 0.39 0.13
-2.8: 1.09 0.44 0.17 0.00 0.03 0.77 0.31
-2.6: 1.32 0.61 0.18 0.00 0.04 0.96 0.36
-2.4: 1.13 0.52 0.16 0.01 0.05 0.81 0.33
-2.2: 1.06 0.29 0.23 0.01 0.06 0.59 0.47
-2.0: 0.92 0.19 0.23 0.01 0.05 0.47 0.45
-1.8: 0.79 0.17 0.20 0.01 0.04 0.39 0.40
-1.6: 1.14 0.27 0.28 0.01 0.06 0.58 0.56
-1.4: 0.57 0.21 0.10 0.00 0.04 0.29 0.28
-1.2: 0.28 0.16 0.02 0.00 0.03 0.14 0.14
-1.0: 0.46 0.31 0.01 0.00 0.03 0.23 0.23
-0.8: 0.39 0.27 0.01 0.00 0.02 0.19 0.19
-0.6: 0.26 0.19 0.00 0.00 0.01 0.13 0.13
-0.4: 0.03 0.02 0.00 0.00 0.00 0.01 0.02
-0.2: 0.19 0.13 0.00 0.00 0.01 0.09 0.10
0.0: 0.30 0.21 0.00 0.00 0.01 0.15 0.15
0.2: 0.14 0.10 0.00 0.00 0.00 0.01 0.13
0.4: 0.28 0.20 0.00 0.00 0.00 0.00 0.28
0.6: 0.38 0.29 0.00 0.00 0.00 0.00 0.38
0.8: 0.51 0.39 0.00 0.00 0.00 0.00 0.51
1.0: 0.47 0.37 0.00 0.00 0.00 0.00 0.47
1.2: 0.19 0.15 0.00 0.00 0.00 0.00 0.19
1.4: 0.03 0.02 0.00 0.00 0.00 0.00 0.03
3.8: 0.02 0.01 0.00 0.00 0.00 0.01 0.01
4.0: 0.16 0.07 0.00 0.00 0.01 0.08 0.08
4.2: 0.28 0.15 0.00 0.00 0.02 0.14 0.14
4.4: 0.05 0.03 0.00 0.00 0.00 0.02 0.02
4.8: 0.03 0.00 0.00 0.00 0.02 0.02 0.02
5.0: 0.10 0.01 0.00 0.00 0.07 0.05 0.05
5.2: 0.10 0.01 0.00 0.00 0.05 0.05 0.05
5.4: 0.10 0.01 0.00 0.00 0.05 0.05 0.05
5.6: 0.16 0.01 0.00 0.01 0.06 0.09 0.07
5.8: 0.31 0.02 0.00 0.02 0.10 0.17 0.14
6.0: 0.45 0.03 0.00 0.02 0.17 0.24 0.21
6.2: 0.40 0.03 0.00 0.03 0.10 0.23 0.17
6.4: 0.49 0.03 0.01 0.04 0.11 0.27 0.23
6.6: 0.54 0.04 0.01 0.04 0.12 0.30 0.24
6.8: 0.58 0.04 0.01 0.05 0.12 0.31 0.27
7.0: 0.60 0.05 0.01 0.04 0.14 0.32 0.28
7.2: 0.69 0.06 0.01 0.05 0.16 0.38 0.31
7.4: 0.66 0.05 0.01 0.05 0.14 0.34 0.31
7.6: 0.64 0.05 0.01 0.05 0.14 0.31 0.33
7.8: 0.59 0.05 0.01 0.05 0.14 0.28 0.31
8.0: 0.57 0.05 0.01 0.05 0.13 0.30 0.28
8.2: 0.54 0.05 0.01 0.06 0.11 0.26 0.28

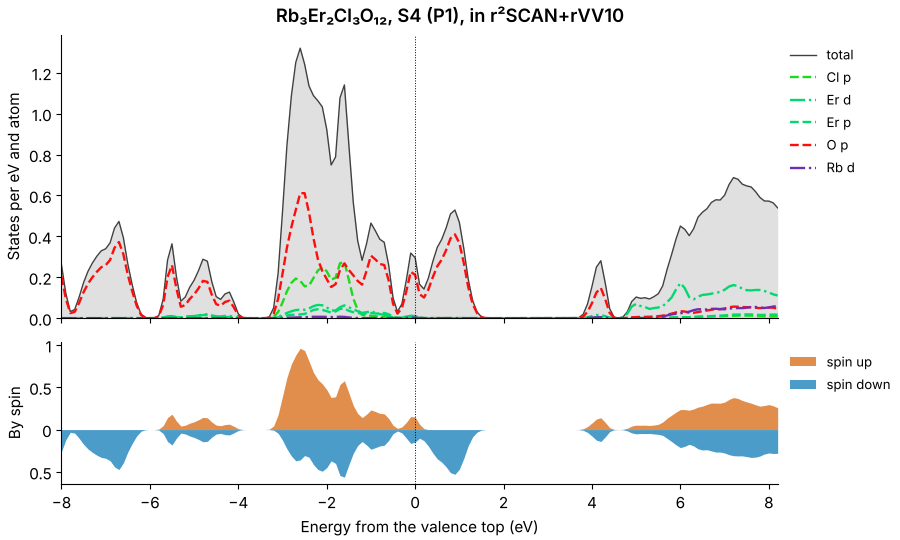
Density of states of S4, smeared by 0.1 eV. The gap on the k-mesh is 0.14 eV. The valence top has most weight on O p, and the conduction bottom on O p. No bands along a path were calculated for this cell of 40 atoms.

S5, an ordered state, has 40 atoms in the cell that was calculated.
Its relaxation, from the learned potential's structure, with the volume in Å³/atom, the pressure in GPa, the largest force in eV/Å and the energy in meV/atom above the last step's:
20.215 -0.36 0.335 +1.88
19.836 0.00 0.407 +1.42
19.719 +0.08 0.076 +0.18
19.816 -0.04 0.082 +0.19
19.849 -0.10 0.045 +0.06
19.849 -0.10 0.043 +0.06
19.455 +0.37 0.033 +0.39
19.784 -0.03 0.020 0.00
Relaxed:
P1; a 6.224, b 6.256, c 20.366, α 91.3, β 93.4, γ 90.3
Rb 0.429 0.222 0.639
Rb 0.949 0.242 0.808
Rb 0.012 0.695 0.147
Rb 0.954 0.723 0.640
Rb 0.569 0.192 0.149
Rb 0.496 0.739 0.811
Er 0.972 0.740 0.940
Er 0.543 0.688 0.016
Er 0.982 0.197 0.017
Er 0.531 0.230 0.938
Cl 0.456 0.723 0.651
Cl 0.075 0.196 0.150
Cl 0.929 0.223 0.645
Cl 0.508 0.694 0.151
Cl 0.443 0.236 0.803
Cl 0.999 0.739 0.803
O 0.182 0.524 0.013
O 0.674 0.567 0.925
O 0.184 0.415 0.946
O 0.861 0.458 0.334
O 0.823 0.457 0.275
O 0.677 0.350 0.031
O 0.684 0.728 0.505
O 0.183 0.476 0.456
O 0.363 0.214 0.293
O 0.177 0.967 0.514
O 0.175 0.475 0.515
O 0.246 0.714 0.292
O 0.328 0.010 0.008
O 0.833 0.074 0.925
O 0.334 0.901 0.941
O 0.820 0.957 0.275
O 0.860 0.970 0.334
O 0.843 0.857 0.031
O 0.184 0.963 0.454
O 0.766 0.221 0.466
O 0.414 0.716 0.325
O 0.695 0.720 0.446
O 0.600 0.227 0.493
O 0.402 0.218 0.352
Rb has 2 or 3 O at 2.74–3.39 Å (uncounted ones from 3.29); Er has 6 O at 2.15–2.47 Å; O–O contacts of 1.21–1.51 Å.
By those neighbours, the Rb polyhedra share corners with one another and form isolated groups and chains; the Er polyhedra share corners and edges with one another and form sheets; no two Cl share an anion. All the bonds between cations and anions together form isolated groups, chains and sheets.

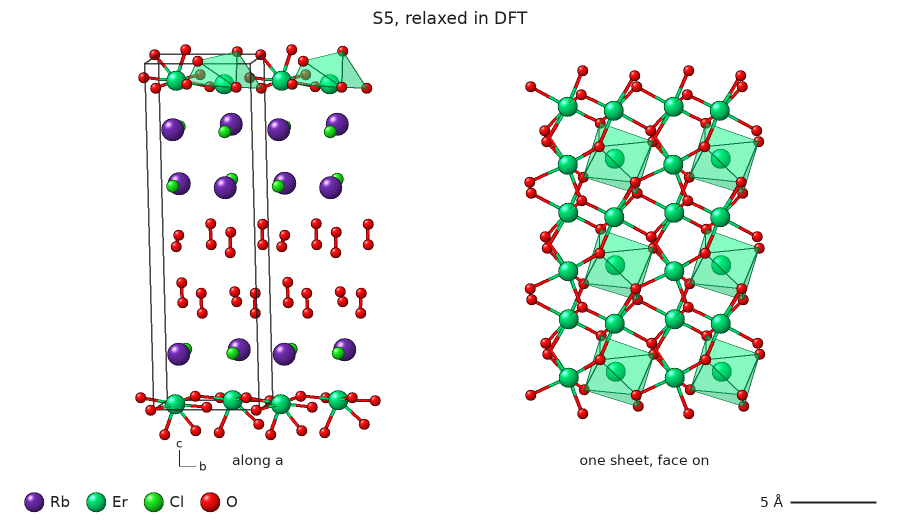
S5, relaxed in DFT, seen along a (left) and as one sheet, face on (right), with its conventional cell outlined. Polyhedra are drawn round Er where four to nine neighbours enclose it, and the bonds of Rb are left out.

Volume 19.78 Å³/atom. Energy +6.8 meV/atom above DFT's lowest, where the learned potential had +0.3 above its own lowest of these.
On the final k-mesh, 6×6×2, the largest force is 0.019 eV/Å.
It is a metal, with 0.183 states per eV and atom at the Fermi level (0.038 up and 0.146 down), whose weight in the atoms' spheres is 92% O p and 3% Er d.
The net moment's size is 15.99 μB for the 40 atoms, with O 0.00 to 0.88 in the atoms' spheres.
The relaxation and the bands in r²SCAN+rVV10 took 29750 s on 16 CPU cores (AMD EPYC), not counting earlier runs of it.
The density of states per eV and atom, smeared by 0.1 eV, against the energy in eV from the Fermi level. An orbital's share counts only what lies in the atoms' spheres. Energies with no states are left out. Columns: total, O p, Cl p, Rb d, Er d, up, down.
-8.0: 0.20 0.16 0.00 0.00 0.00 0.00 0.20
-7.8: 0.02 0.01 0.00 0.00 0.00 0.00 0.02
-7.6: 0.14 0.10 0.00 0.00 0.00 0.00 0.14
-7.4: 0.28 0.21 0.00 0.00 0.00 0.00 0.28
-7.2: 0.28 0.21 0.00 0.00 0.00 0.00 0.28
-7.0: 0.33 0.26 0.00 0.00 0.00 0.00 0.33
-6.8: 0.46 0.36 0.00 0.00 0.00 0.00 0.46
-6.6: 0.35 0.28 0.00 0.00 0.00 0.00 0.35
-6.4: 0.13 0.11 0.00 0.00 0.00 0.00 0.13
-6.2: 0.01 0.01 0.00 0.00 0.00 0.00 0.01
-5.8: 0.17 0.12 0.00 0.00 0.01 0.09 0.08
-5.6: 0.31 0.22 0.00 0.00 0.01 0.15 0.15
-5.4: 0.09 0.06 0.00 0.00 0.00 0.04 0.04
-5.2: 0.16 0.10 0.00 0.00 0.01 0.08 0.08
-5.0: 0.25 0.16 0.00 0.00 0.01 0.12 0.12
-4.8: 0.25 0.16 0.00 0.00 0.02 0.12 0.12
-4.6: 0.09 0.06 0.00 0.00 0.01 0.04 0.05
-4.4: 0.13 0.09 0.00 0.00 0.01 0.06 0.06
-4.2: 0.05 0.03 0.00 0.00 0.00 0.02 0.03
-3.4: 0.01 0.00 0.00 0.00 0.00 0.00 0.00
-3.2: 0.18 0.06 0.03 0.00 0.01 0.14 0.05
-3.0: 0.79 0.30 0.13 0.00 0.03 0.56 0.23
-2.8: 1.17 0.45 0.20 0.00 0.04 0.80 0.37
-2.6: 1.27 0.65 0.15 0.00 0.04 0.97 0.30
-2.4: 1.20 0.49 0.19 0.01 0.06 0.79 0.41
-2.2: 1.05 0.28 0.24 0.01 0.06 0.58 0.47
-2.0: 0.73 0.15 0.18 0.01 0.04 0.37 0.36
-1.8: 1.00 0.24 0.24 0.01 0.05 0.50 0.50
-1.6: 0.93 0.22 0.23 0.00 0.05 0.47 0.46
-1.4: 0.43 0.19 0.06 0.00 0.03 0.21 0.22
-1.2: 0.40 0.26 0.01 0.00 0.03 0.20 0.20
-1.0: 0.41 0.28 0.01 0.00 0.02 0.21 0.20
-0.8: 0.35 0.25 0.01 0.00 0.02 0.17 0.18
-0.6: 0.07 0.05 0.00 0.00 0.00 0.03 0.04
-0.4: 0.10 0.07 0.00 0.00 0.00 0.07 0.02
-0.2: 0.30 0.21 0.00 0.00 0.01 0.16 0.14
0.0: 0.15 0.11 0.00 0.00 0.00 0.02 0.14
0.2: 0.18 0.13 0.00 0.00 0.00 0.00 0.18
0.4: 0.29 0.21 0.00 0.00 0.00 0.00 0.29
0.6: 0.37 0.28 0.00 0.00 0.00 0.00 0.37
0.8: 0.51 0.39 0.00 0.00 0.00 0.00 0.51
1.0: 0.43 0.34 0.00 0.00 0.00 0.00 0.43
1.2: 0.15 0.12 0.00 0.00 0.00 0.00 0.15
1.4: 0.01 0.01 0.00 0.00 0.00 0.00 0.01
3.6: 0.01 0.00 0.00 0.00 0.00 0.00 0.00
3.8: 0.10 0.05 0.00 0.00 0.01 0.05 0.05
4.0: 0.28 0.15 0.00 0.00 0.02 0.14 0.14
4.2: 0.11 0.06 0.00 0.00 0.01 0.05 0.05
4.8: 0.07 0.00 0.00 0.00 0.05 0.03 0.03
5.0: 0.10 0.01 0.00 0.00 0.06 0.05 0.05
5.2: 0.10 0.01 0.00 0.00 0.05 0.05 0.05
5.4: 0.11 0.01 0.00 0.00 0.05 0.06 0.05
5.6: 0.23 0.02 0.00 0.01 0.08 0.14 0.10
5.8: 0.39 0.03 0.00 0.02 0.14 0.21 0.18
6.0: 0.43 0.03 0.00 0.03 0.15 0.23 0.20
6.2: 0.42 0.03 0.01 0.04 0.09 0.23 0.18
6.4: 0.53 0.03 0.01 0.04 0.12 0.28 0.25
6.6: 0.58 0.04 0.01 0.05 0.12 0.32 0.26
6.8: 0.59 0.04 0.01 0.05 0.13 0.32 0.27
7.0: 0.65 0.05 0.01 0.05 0.15 0.35 0.29
7.2: 0.70 0.06 0.01 0.05 0.16 0.38 0.32
7.4: 0.64 0.05 0.01 0.05 0.13 0.32 0.33
7.6: 0.60 0.05 0.01 0.05 0.13 0.27 0.33
7.8: 0.57 0.05 0.01 0.05 0.13 0.28 0.29
8.0: 0.54 0.05 0.01 0.05 0.12 0.27 0.28
8.2: 0.51 0.04 0.01 0.06 0.11 0.24 0.27

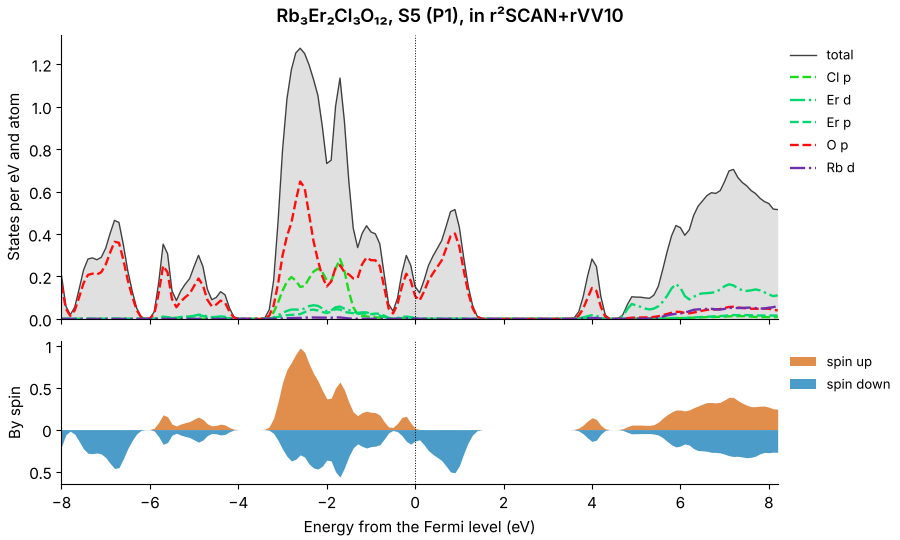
Density of states of S5, smeared by 0.1 eV. It is a metal. No bands along a path were calculated for this cell of 40 atoms.

S6, an ordered state, has 40 atoms in the cell that was calculated.
Its relaxation, from the learned potential's structure, with the volume in Å³/atom, the pressure in GPa, the largest force in eV/Å and the energy in meV/atom above the last step's:
20.193 -0.32 0.374 +1.77
19.815 +0.07 0.399 +1.40
19.756 +0.05 0.076 +0.10
19.803 0.00 0.075 +0.10
19.756 +0.06 0.084 +0.10
20.153 -0.36 0.073 +0.48
19.787 -0.03 0.022 0.00
Relaxed:
P1; a 6.241, b 6.259, c 20.368, α 93.5, β 94.6, γ 90.1
Rb 0.523 0.233 0.372
Rb 0.988 0.204 0.199
Rb 0.906 0.560 0.862
Rb 0.003 0.731 0.367
Rb 0.351 0.061 0.862
Rb 0.445 0.705 0.199
Er 0.964 0.663 0.069
Er 0.382 0.600 0.992
Er 0.942 0.099 0.992
Er 0.402 0.164 0.070
Cl 0.501 0.731 0.362
Cl 0.844 0.062 0.857
Cl 0.021 0.230 0.362
Cl 0.410 0.562 0.857
Cl 0.495 0.204 0.206
Cl 0.941 0.703 0.205
O 0.738 0.426 0.998
O 0.268 0.505 0.084
O 0.758 0.336 0.065
O 0.079 0.772 0.676
O 0.095 0.786 0.735
O 0.239 0.258 0.977
O 0.753 0.455 0.505
O 0.752 0.458 0.565
O 0.674 0.528 0.715
O 0.344 0.070 0.504
O 0.242 0.563 0.554
O 0.668 0.023 0.686
O 0.588 0.928 0.997
O 0.106 0.004 0.084
O 0.607 0.837 0.064
O 0.095 0.285 0.731
O 0.079 0.272 0.671
O 0.076 0.757 0.977
O 0.365 0.070 0.564
O 0.863 0.957 0.554
O 0.506 0.031 0.715
O 0.250 0.568 0.495
O 0.841 0.955 0.495
O 0.498 0.526 0.686
Rb has 2 to 4 O at 2.72–3.69 Å (uncounted ones from 3.31); Er has 6 O at 2.15–2.48 Å; O–O contacts of 1.21–1.51 Å.
By those neighbours, the Rb polyhedra share corners with one another and form isolated groups and chains; the Er polyhedra share corners and edges with one another and form sheets; no two Cl share an anion. All the bonds between cations and anions together form isolated groups, chains and sheets.

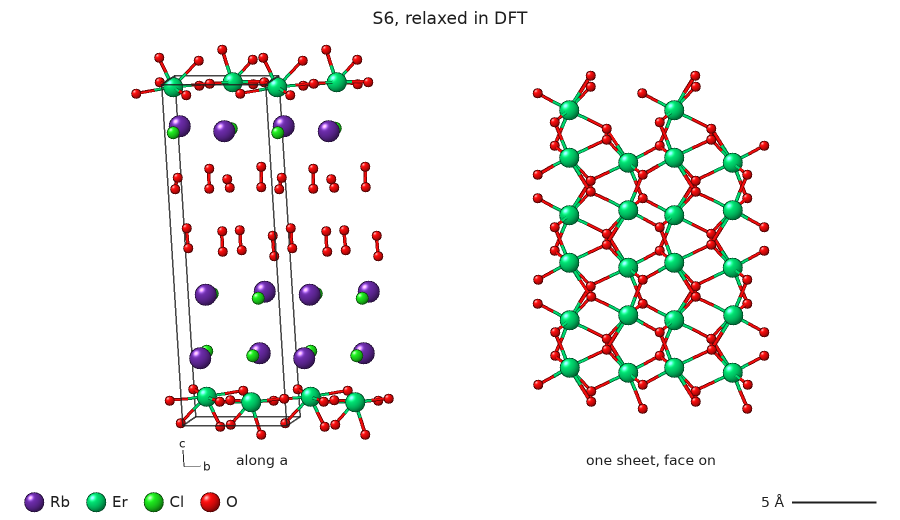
S6, relaxed in DFT, seen along a (left) and as one sheet, face on (right), with its conventional cell outlined. The bonds of Rb are left out.

Volume 19.79 Å³/atom. Energy +7.0 meV/atom above DFT's lowest, where the learned potential had +0.4 above its own lowest of these.
On the final k-mesh, 4×4×1, the largest force is 0.029 eV/Å.
It is a metal, with 0.299 states per eV and atom at the Fermi level (0.105 up and 0.195 down), whose weight in the atoms' spheres is 91% O p and 3% Er d.
The net moment's size is 15.91 μB for the 40 atoms, with O 0.00 to 0.88 in the atoms' spheres.
The relaxation and the bands in r²SCAN+rVV10 took 22841 s on 16 CPU cores (AMD EPYC), not counting earlier runs of it.
The density of states per eV and atom, smeared by 0.1 eV, against the energy in eV from the Fermi level. An orbital's share counts only what lies in the atoms' spheres. Energies with no states are left out. Columns: total, O p, Cl p, Rb d, Er d, up, down.
-8.0: 0.13 0.11 0.00 0.00 0.00 0.00 0.13
-7.8: 0.03 0.02 0.00 0.00 0.00 0.00 0.03
-7.6: 0.19 0.14 0.00 0.00 0.00 0.00 0.19
-7.4: 0.27 0.20 0.00 0.00 0.00 0.00 0.27
-7.2: 0.31 0.24 0.00 0.00 0.00 0.00 0.31
-7.0: 0.34 0.26 0.00 0.00 0.00 0.00 0.34
-6.8: 0.43 0.34 0.00 0.00 0.00 0.00 0.43
-6.6: 0.35 0.28 0.00 0.00 0.00 0.00 0.35
-6.4: 0.08 0.06 0.00 0.00 0.00 0.00 0.08
-5.8: 0.02 0.02 0.00 0.00 0.00 0.01 0.01
-5.6: 0.33 0.24 0.00 0.00 0.01 0.17 0.17
-5.4: 0.15 0.11 0.00 0.00 0.00 0.08 0.08
-5.2: 0.11 0.07 0.00 0.00 0.01 0.06 0.06
-5.0: 0.19 0.12 0.00 0.00 0.01 0.10 0.10
-4.8: 0.30 0.19 0.00 0.00 0.02 0.15 0.15
-4.6: 0.16 0.11 0.00 0.00 0.01 0.08 0.08
-4.4: 0.08 0.05 0.00 0.00 0.01 0.04 0.04
-4.2: 0.13 0.09 0.00 0.00 0.01 0.06 0.06
-4.0: 0.01 0.01 0.00 0.00 0.00 0.01 0.01
-3.2: 0.16 0.10 0.01 0.00 0.00 0.15 0.01
-3.0: 0.67 0.30 0.09 0.00 0.02 0.52 0.15
-2.8: 1.13 0.44 0.19 0.00 0.04 0.78 0.34
-2.6: 1.26 0.60 0.17 0.00 0.04 0.94 0.33
-2.4: 1.10 0.45 0.17 0.01 0.05 0.73 0.36
-2.2: 1.02 0.22 0.25 0.01 0.06 0.53 0.49
-2.0: 0.85 0.18 0.21 0.01 0.05 0.43 0.42
-1.8: 0.95 0.18 0.25 0.01 0.04 0.47 0.49
-1.6: 1.01 0.27 0.23 0.01 0.06 0.52 0.50
-1.4: 0.46 0.20 0.06 0.00 0.04 0.23 0.23
-1.2: 0.29 0.18 0.01 0.00 0.03 0.15 0.15
-1.0: 0.47 0.31 0.01 0.00 0.03 0.24 0.24
-0.8: 0.38 0.26 0.01 0.00 0.02 0.19 0.19
-0.6: 0.22 0.15 0.00 0.00 0.01 0.11 0.11
-0.4: 0.03 0.02 0.00 0.00 0.00 0.01 0.01
-0.2: 0.22 0.15 0.00 0.00 0.01 0.10 0.11
0.0: 0.34 0.24 0.00 0.00 0.01 0.13 0.21
0.2: 0.22 0.16 0.00 0.00 0.00 0.01 0.21
0.4: 0.27 0.19 0.00 0.00 0.00 0.00 0.27
0.6: 0.39 0.30 0.00 0.00 0.00 0.00 0.39
0.8: 0.47 0.36 0.00 0.00 0.00 0.00 0.47
1.0: 0.43 0.34 0.00 0.00 0.00 0.00 0.43
1.2: 0.13 0.10 0.00 0.00 0.00 0.00 0.13
1.4: 0.01 0.01 0.00 0.00 0.00 0.00 0.01
3.8: 0.03 0.01 0.00 0.00 0.00 0.02 0.02
4.0: 0.19 0.09 0.00 0.00 0.01 0.10 0.09
4.2: 0.26 0.14 0.00 0.00 0.01 0.13 0.13
4.4: 0.02 0.01 0.00 0.00 0.00 0.01 0.01
4.8: 0.04 0.00 0.00 0.00 0.03 0.02 0.02
5.0: 0.12 0.01 0.00 0.00 0.08 0.06 0.06
5.2: 0.06 0.00 0.00 0.00 0.03 0.04 0.03
5.4: 0.16 0.01 0.00 0.00 0.07 0.08 0.08
5.6: 0.15 0.01 0.00 0.00 0.05 0.09 0.06
5.8: 0.33 0.02 0.00 0.02 0.11 0.18 0.15
6.0: 0.49 0.04 0.00 0.03 0.18 0.26 0.23
6.2: 0.42 0.03 0.00 0.04 0.09 0.23 0.19
6.4: 0.53 0.03 0.01 0.04 0.11 0.28 0.25
6.6: 0.52 0.04 0.01 0.04 0.12 0.29 0.24
6.8: 0.59 0.04 0.01 0.05 0.13 0.33 0.26
7.0: 0.60 0.05 0.01 0.04 0.14 0.34 0.27
7.2: 0.73 0.06 0.01 0.05 0.17 0.40 0.33
7.4: 0.68 0.06 0.01 0.05 0.15 0.34 0.33
7.6: 0.63 0.05 0.01 0.05 0.13 0.29 0.34
7.8: 0.58 0.05 0.01 0.05 0.13 0.27 0.31
8.0: 0.54 0.05 0.01 0.05 0.13 0.27 0.27
8.2: 0.52 0.04 0.01 0.06 0.11 0.27 0.25

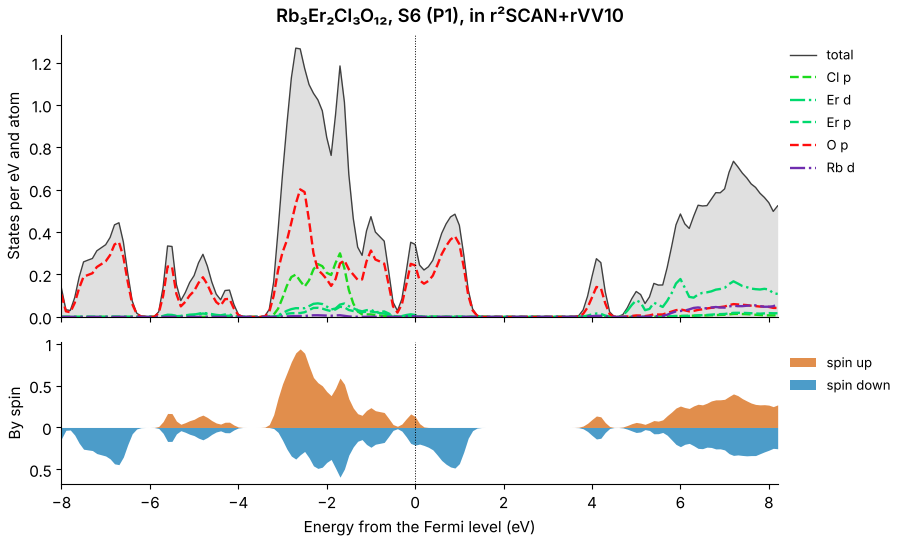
Density of states of S6, smeared by 0.1 eV. It is a metal. No bands along a path were calculated for this cell of 40 atoms.

S7, an ordered state, has 40 atoms in the cell that was calculated.
Its relaxation, from the learned potential's structure, with the volume in Å³/atom, the pressure in GPa, the largest force in eV/Å and the energy in meV/atom above the last step's:
20.308 -0.31 0.358 +6.34
19.929 +0.07 0.382 +5.95
19.929 +0.01 0.358 +3.77
19.546 +0.45 0.411 +4.17
19.845 +0.01 0.060 +2.47
19.783 +0.01 0.085 +2.33
19.731 -0.08 0.276 +2.21
19.744 -0.18 0.413 +2.05
19.744 -0.16 0.409 +2.08
19.356 +0.31 0.386 +2.62
19.742 -0.03 0.077 +1.84
19.758 +0.01 0.040 +1.72
19.739 -0.15 0.636 +1.70
19.740 -0.02 0.121 +1.55
19.740 -0.02 0.125 +1.55
19.347 +0.46 0.167 +2.04
19.714 -0.01 0.029 +1.50
19.496 -0.14 0.765 +1.84
19.646 -0.03 0.129 +1.43
19.523 -0.21 0.857 +1.68
19.622 -0.01 0.133 +1.36
19.577 -0.54 1.421 +2.40
19.627 -0.01 0.054 +1.29
19.630 -0.25 0.757 +1.42
19.633 -0.05 0.065 +1.17
19.617 -0.04 0.254 +1.13
19.619 -0.07 0.265 +1.09
19.627 -0.09 0.198 +1.05
19.627 -0.09 0.199 +1.05
19.238 +0.39 0.173 +1.59
19.629 -0.05 0.042 +1.00
19.612 +0.07 0.177 +0.96
19.610 +0.03 0.205 +0.91
19.604 -0.10 0.598 +0.86
19.612 -0.09 0.138 +0.82
19.608 -0.08 0.125 +0.75
19.569 -0.11 0.965 +0.77
19.586 +0.01 0.123 +0.67
19.553 -0.08 0.979 +0.68
19.573 0.00 0.078 +0.57
19.534 -0.27 1.518 +0.96
19.564 +0.01 0.083 +0.49
19.536 -0.11 0.502 +0.38
19.549 -0.04 0.217 +0.35
19.554 -0.05 0.237 +0.29
19.565 -0.07 0.314 +0.21
19.566 -0.03 0.364 +0.17
19.566 -0.01 0.276 +0.14
19.570 -0.08 0.152 +0.08
19.547 -0.08 0.230 +0.06
19.511 +0.04 0.095 +0.04
19.511 -0.01 0.130 +0.03
19.539 -0.04 0.061 +0.01
19.544 -0.01 0.053 0.00
The relaxation didn't finish. Its last structure:
P1; a 6.215, b 6.270, c 20.125, α 91.6, β 94.1, γ 90.9
Rb 0.490 0.810 0.362
Rb 0.938 0.800 0.190
Rb 0.858 0.349 0.851
Rb 0.004 0.315 0.364
Rb 0.408 0.834 0.853
Rb 0.480 0.283 0.192
Er 0.895 0.307 0.062
Er 0.446 0.329 0.981
Er 0.888 0.852 0.985
Er 0.455 0.784 0.058
Cl 0.502 0.309 0.357
Cl 0.911 0.847 0.845
Cl 0.988 0.814 0.354
Cl 0.351 0.332 0.845
Cl 0.435 0.787 0.198
Cl 0.987 0.303 0.199
O 0.112 0.530 0.993
O 0.588 0.452 0.075
O 0.089 0.636 0.060
O 0.582 0.486 0.665
O 0.628 0.548 0.722
O 0.593 0.669 0.967
O 0.268 0.169 0.498
O 0.864 0.457 0.546
O 0.176 0.727 0.709
O 0.780 0.013 0.491
O 0.785 0.519 0.493
O 0.009 0.228 0.702
O 0.253 0.000 0.983
O 0.748 0.968 0.075
O 0.230 0.107 0.050
O 0.571 0.049 0.722
O 0.585 0.983 0.665
O 0.754 0.185 0.967
O 0.859 0.961 0.545
O 0.364 0.732 0.550
O 0.146 0.236 0.663
O 0.397 0.238 0.542
O 0.277 0.670 0.497
O 0.036 0.733 0.664
Rb has 1 to 4 O at 2.71–3.85 Å (uncounted ones from 3.27); Er has 6 O at 2.14–2.48 Å; O–O contacts of 1.21–1.51 Å.
By those neighbours, the Rb polyhedra share corners with one another and form isolated groups and sheets; the Er polyhedra share corners and edges with one another and form sheets; no two Cl share an anion. All the bonds between cations and anions together form isolated groups and sheets.

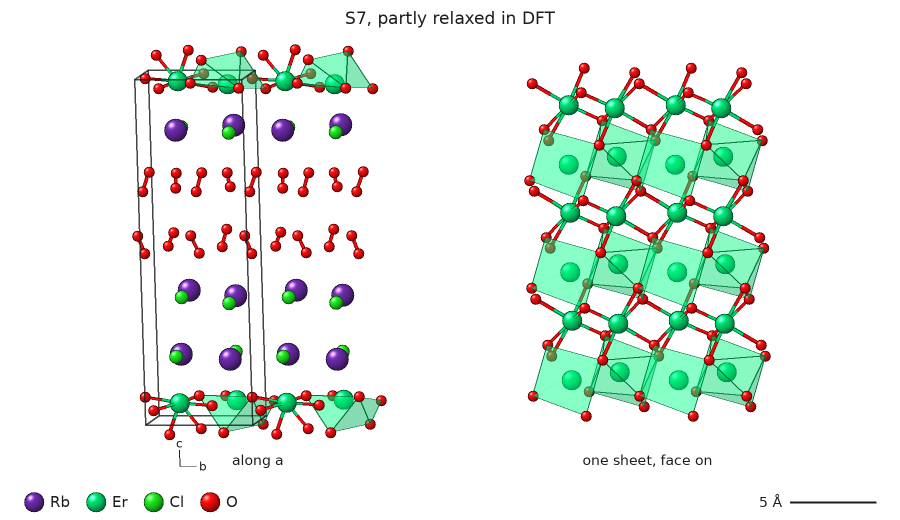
S7, partly relaxed in DFT, seen along a (left) and as one sheet, face on (right), with its conventional cell outlined. Polyhedra are drawn round Er where four to nine neighbours enclose it, and the bonds of Rb are left out.

Volume 19.54 Å³/atom. Energy +4.9 meV/atom above DFT's lowest, where the learned potential had +0.6 above its own lowest of these.
On the final k-mesh, 6×6×2, the largest force is 0.059 eV/Å.
The gap is 0.21 eV, and direct to within 0.005 eV.
The valence top lies at k = (0.333, 0.000, 0.500) in the calculated cell's axes in the down spin, and is 90% O p and 5% Er d. Its inverse masses along x, y and z are 0.03, 0.06 and 0.01 per electron mass.
The conduction bottom lies at k = (0.500, 0.000, 0.500) in the calculated cell's axes in the down spin, and is 97% O p. Its inverse masses along x, y and z are 0.07, 0.32 and 0.02 per electron mass.
The net moment's size is 15.97 μB for the 40 atoms, with O 0.00 to 0.87 in the atoms' spheres.
The relaxation and the bands in r²SCAN+rVV10 took 26582 s on 60 CPU cores (AMD EPYC), not counting earlier runs of it.
The density of states per eV and atom, smeared by 0.1 eV, against the energy in eV from the valence top. An orbital's share counts only what lies in the atoms' spheres. Energies with no states are left out. Columns: total, O p, Cl p, Rb d, Er d, up, down.
-8.0: 0.09 0.07 0.00 0.00 0.00 0.00 0.09
-7.8: 0.05 0.03 0.00 0.00 0.00 0.00 0.05
-7.6: 0.22 0.16 0.00 0.00 0.00 0.00 0.22
-7.4: 0.28 0.21 0.00 0.00 0.00 0.00 0.28
-7.2: 0.29 0.22 0.00 0.00 0.00 0.00 0.29
-7.0: 0.36 0.28 0.00 0.00 0.00 0.00 0.36
-6.8: 0.44 0.35 0.00 0.00 0.00 0.00 0.44
-6.6: 0.29 0.23 0.00 0.00 0.00 0.00 0.29
-6.4: 0.08 0.06 0.00 0.00 0.00 0.00 0.08
-5.8: 0.06 0.04 0.00 0.00 0.00 0.03 0.03
-5.6: 0.36 0.26 0.00 0.00 0.01 0.18 0.18
-5.4: 0.13 0.09 0.00 0.00 0.00 0.06 0.06
-5.2: 0.15 0.10 0.00 0.00 0.01 0.08 0.08
-5.0: 0.16 0.10 0.00 0.00 0.01 0.08 0.08
-4.8: 0.31 0.20 0.00 0.00 0.02 0.16 0.16
-4.6: 0.11 0.07 0.00 0.00 0.01 0.06 0.06
-4.4: 0.11 0.07 0.00 0.00 0.01 0.05 0.05
-4.2: 0.11 0.07 0.00 0.00 0.01 0.05 0.05
-4.0: 0.01 0.01 0.00 0.00 0.00 0.00 0.00
-3.2: 0.09 0.03 0.02 0.00 0.00 0.07 0.02
-3.0: 0.71 0.32 0.10 0.00 0.02 0.55 0.16
-2.8: 1.34 0.70 0.15 0.00 0.03 1.06 0.28
-2.6: 1.29 0.60 0.18 0.00 0.04 0.95 0.35
-2.4: 0.83 0.25 0.17 0.01 0.05 0.49 0.34
-2.2: 1.01 0.20 0.25 0.01 0.06 0.51 0.50
-2.0: 0.96 0.20 0.23 0.01 0.06 0.48 0.47
-1.8: 1.04 0.19 0.28 0.01 0.04 0.51 0.53
-1.6: 0.90 0.23 0.21 0.00 0.05 0.46 0.43
-1.4: 0.41 0.20 0.04 0.00 0.04 0.21 0.20
-1.2: 0.36 0.22 0.01 0.00 0.04 0.18 0.18
-1.0: 0.36 0.24 0.01 0.00 0.03 0.18 0.18
-0.8: 0.47 0.32 0.01 0.00 0.03 0.24 0.23
-0.6: 0.23 0.16 0.00 0.00 0.01 0.11 0.11
-0.4: 0.04 0.03 0.00 0.00 0.00 0.02 0.02
-0.2: 0.19 0.14 0.00 0.00 0.01 0.10 0.09
0.0: 0.27 0.19 0.00 0.00 0.01 0.13 0.14
0.2: 0.12 0.09 0.00 0.00 0.00 0.01 0.11
0.4: 0.39 0.29 0.00 0.00 0.00 0.00 0.39
0.6: 0.64 0.48 0.00 0.00 0.00 0.00 0.64
0.8: 0.59 0.46 0.00 0.00 0.00 0.00 0.59
1.0: 0.26 0.21 0.00 0.00 0.00 0.00 0.26
1.2: 0.01 0.01 0.00 0.00 0.00 0.00 0.01
3.8: 0.05 0.02 0.00 0.00 0.00 0.03 0.02
4.0: 0.21 0.10 0.00 0.00 0.02 0.11 0.11
4.2: 0.22 0.11 0.00 0.00 0.02 0.11 0.11
4.4: 0.02 0.01 0.00 0.00 0.00 0.01 0.01
5.0: 0.07 0.00 0.00 0.00 0.04 0.04 0.03
5.2: 0.14 0.01 0.00 0.00 0.07 0.07 0.07
5.4: 0.11 0.01 0.00 0.00 0.05 0.06 0.06
5.6: 0.17 0.01 0.00 0.01 0.05 0.10 0.07
5.8: 0.34 0.03 0.00 0.02 0.12 0.18 0.16
6.0: 0.43 0.03 0.00 0.03 0.14 0.24 0.19
6.2: 0.48 0.03 0.01 0.04 0.14 0.26 0.21
6.4: 0.50 0.03 0.01 0.04 0.10 0.28 0.22
6.6: 0.56 0.04 0.01 0.04 0.12 0.31 0.25
6.8: 0.59 0.05 0.01 0.05 0.13 0.33 0.27
7.0: 0.64 0.05 0.01 0.05 0.15 0.33 0.30
7.2: 0.69 0.06 0.01 0.05 0.16 0.35 0.33
7.4: 0.63 0.05 0.01 0.05 0.14 0.32 0.31
7.6: 0.60 0.05 0.01 0.05 0.12 0.28 0.32
7.8: 0.56 0.05 0.01 0.05 0.14 0.27 0.29
8.0: 0.56 0.05 0.01 0.05 0.14 0.27 0.28
8.2: 0.53 0.04 0.01 0.06 0.11 0.25 0.28
8.4: 0.53 0.04 0.01 0.07 0.12 0.24 0.29
8.6: 0.44 0.03 0.01 0.06 0.09 0.18 0.26
8.8: 0.34 0.02 0.01 0.05 0.06 0.16 0.18
9.0: 0.36 0.03 0.01 0.06 0.06 0.19 0.17
9.2: 0.37 0.03 0.01 0.06 0.06 0.18 0.19
9.4: 0.36 0.03 0.01 0.06 0.06 0.18 0.18

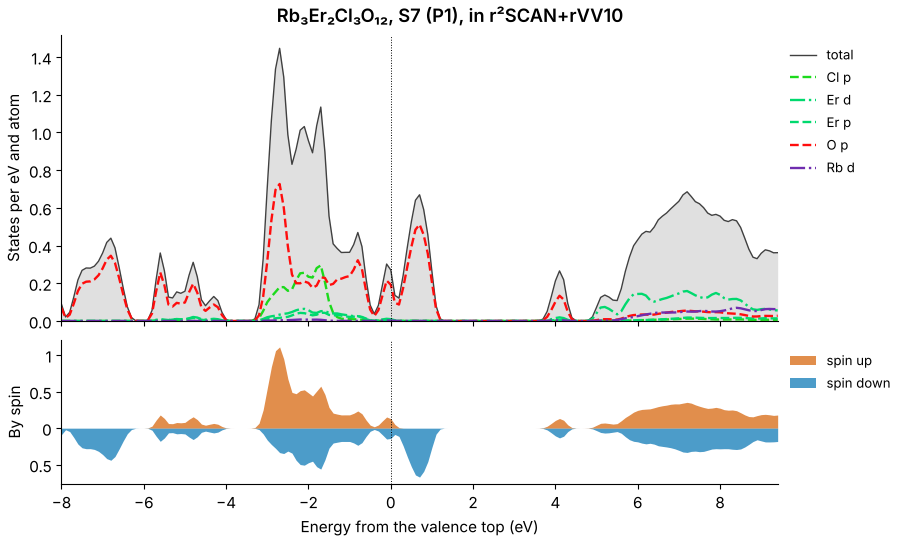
Density of states of S7, smeared by 0.1 eV. The gap on the k-mesh is 0.21 eV. The valence top has most weight on O p, and the conduction bottom on O p. No bands along a path were calculated for this cell of 40 atoms.

S8, an ordered state, has 40 atoms in the cell that was calculated.
Its relaxation, from the learned potential's structure, with the volume in Å³/atom, the pressure in GPa, the largest force in eV/Å and the energy in meV/atom above the last step's:
20.258 -0.33 0.389 +2.55
19.874 +0.06 0.410 +2.28
19.852 +0.06 0.053 +0.80
19.828 +0.01 0.076 +0.63
19.858 -0.17 0.250 +0.48
19.858 -0.17 0.251 +0.48
19.463 +0.30 0.217 +0.86
19.797 -0.03 0.048 +0.28
19.734 +0.01 0.124 +0.17
19.739 +0.03 0.061 +0.08
19.747 -0.03 0.125 +0.03
19.747 -0.03 0.125 +0.03
19.354 +0.46 0.103 +0.55
19.732 -0.02 0.025 0.00
Relaxed:
P1; a 6.214, b 6.278, c 20.363, α 90.1, β 96.5, γ 91.0
Rb 0.532 0.765 0.633
Rb 0.113 0.744 0.803
Rb 0.695 0.853 0.142
Rb 0.025 0.255 0.637
Rb 0.237 0.332 0.139
Rb 0.571 0.266 0.807
Er 0.165 0.260 0.937
Er 0.643 0.339 0.010
Er 0.203 0.814 0.014
Er 0.603 0.785 0.933
Cl 0.527 0.266 0.645
Cl 0.745 0.351 0.148
Cl 0.034 0.755 0.639
Cl 0.192 0.831 0.149
Cl 0.616 0.768 0.798
Cl 0.063 0.247 0.798
O 0.010 0.484 0.012
O 0.446 0.444 0.920
O 0.943 0.583 0.946
O 0.029 0.235 0.329
O 0.080 0.175 0.276
O 0.520 0.674 0.027
O 0.254 0.001 0.508
O 0.764 0.252 0.441
O 0.451 0.538 0.276
O 0.681 0.732 0.487
O 0.745 0.229 0.499
O 0.571 0.041 0.278
O 0.863 0.015 0.001
O 0.288 0.926 0.920
O 0.797 0.115 0.935
O 0.938 0.681 0.280
O 0.051 0.734 0.330
O 0.360 0.156 0.027
O 0.825 0.750 0.453
O 0.256 0.482 0.451
O 0.519 0.979 0.331
O 0.265 0.995 0.449
O 0.239 0.498 0.509
O 0.526 0.486 0.331
Rb has 1 to 4 O at 2.71–3.52 Å (uncounted ones from 3.32); Er has 6 O at 2.14–2.49 Å; O–O contacts of 1.21–1.51 Å.
By those neighbours, the Rb polyhedra share corners with one another and form isolated groups and chains; the Er polyhedra share corners and edges with one another and form sheets; no two Cl share an anion. All the bonds between cations and anions together form isolated groups, chains and sheets.

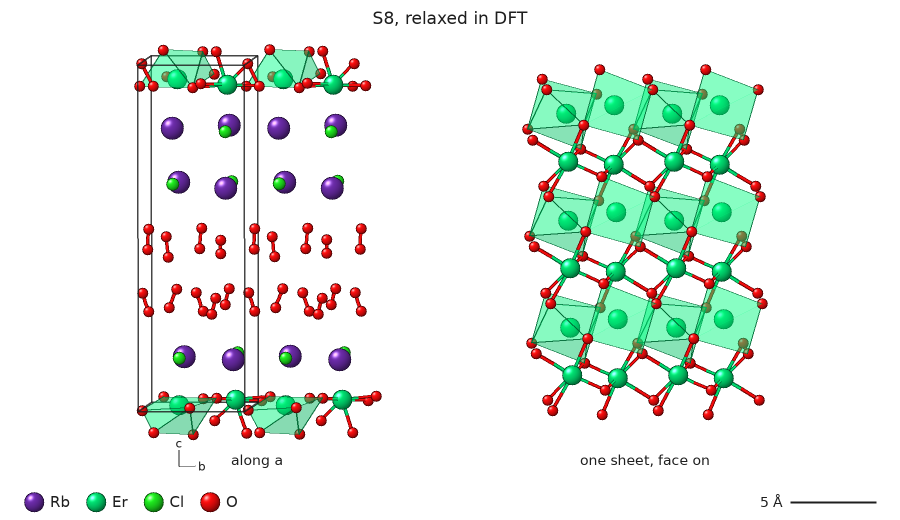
S8, relaxed in DFT, seen along a (left) and as one sheet, face on (right), with its conventional cell outlined. Polyhedra are drawn round Er where four to nine neighbours enclose it, and the bonds of Rb are left out.

Volume 19.73 Å³/atom. Energy +6.1 meV/atom above DFT's lowest, where the learned potential had +0.6 above its own lowest of these.
On the final k-mesh, 4×4×1, the largest force is 0.026 eV/Å.
The gap is 0.05 eV, and the smallest direct one 0.05 eV.
The valence top lies at k = (0.000, 0.500, 0.000) in the calculated cell's axes in the down spin, and is 90% O p and 4% Er d. Its inverse masses along x, y and z are 0.09, 0.13 and 0.00 per electron mass.
The conduction bottom lies at k = (0.500, 0.000, 0.000) in the calculated cell's axes in the down spin, and is 96% O p. Its inverse masses along x, y and z are 0.09, 0.44 and 0.00 per electron mass.
The net moment's size is 16.00 μB for the 40 atoms, with O 0.00 to 0.88 in the atoms' spheres.
The relaxation and the bands in r²SCAN+rVV10 took 16934 s on 16 CPU cores (AMD EPYC), not counting earlier runs of it.
The density of states per eV and atom, smeared by 0.1 eV, against the energy in eV from the valence top. An orbital's share counts only what lies in the atoms' spheres. Energies with no states are left out. Columns: total, O p, Cl p, Rb d, Er d, up, down.
-8.0: 0.10 0.07 0.00 0.00 0.00 0.00 0.10
-7.8: 0.08 0.05 0.00 0.00 0.00 0.00 0.08
-7.6: 0.23 0.17 0.00 0.00 0.00 0.00 0.23
-7.4: 0.30 0.23 0.00 0.00 0.00 0.00 0.30
-7.2: 0.29 0.22 0.00 0.00 0.00 0.00 0.29
-7.0: 0.37 0.29 0.00 0.00 0.00 0.00 0.37
-6.8: 0.41 0.33 0.00 0.00 0.00 0.00 0.41
-6.6: 0.25 0.20 0.00 0.00 0.00 0.00 0.25
-6.4: 0.05 0.04 0.00 0.00 0.00 0.00 0.05
-5.8: 0.08 0.06 0.00 0.00 0.00 0.04 0.04
-5.6: 0.36 0.26 0.00 0.00 0.01 0.18 0.18
-5.4: 0.12 0.08 0.00 0.00 0.01 0.06 0.06
-5.2: 0.16 0.10 0.00 0.00 0.01 0.08 0.08
-5.0: 0.16 0.10 0.00 0.00 0.01 0.08 0.08
-4.8: 0.30 0.19 0.00 0.00 0.02 0.15 0.15
-4.6: 0.11 0.07 0.00 0.00 0.01 0.05 0.05
-4.4: 0.10 0.07 0.00 0.00 0.01 0.05 0.05
-4.2: 0.10 0.07 0.00 0.00 0.01 0.05 0.05
-4.0: 0.01 0.00 0.00 0.00 0.00 0.00 0.00
-3.4: 0.01 0.00 0.00 0.00 0.00 0.01 0.00
-3.2: 0.21 0.12 0.02 0.00 0.00 0.18 0.02
-3.0: 0.79 0.37 0.10 0.00 0.02 0.62 0.17
-2.8: 1.20 0.59 0.15 0.00 0.03 0.93 0.27
-2.6: 1.19 0.54 0.17 0.00 0.04 0.85 0.34
-2.4: 0.90 0.28 0.18 0.01 0.05 0.54 0.36
-2.2: 1.02 0.20 0.26 0.01 0.06 0.52 0.50
-2.0: 0.91 0.20 0.22 0.01 0.06 0.46 0.45
-1.8: 1.10 0.19 0.30 0.01 0.04 0.54 0.56
-1.6: 0.83 0.22 0.19 0.00 0.05 0.42 0.41
-1.4: 0.42 0.20 0.05 0.00 0.04 0.21 0.21
-1.2: 0.38 0.23 0.01 0.00 0.04 0.19 0.19
-1.0: 0.35 0.23 0.01 0.00 0.03 0.17 0.17
-0.8: 0.48 0.33 0.01 0.00 0.03 0.24 0.24
-0.6: 0.20 0.15 0.00 0.00 0.01 0.10 0.10
-0.4: 0.04 0.03 0.00 0.00 0.00 0.02 0.02
-0.2: 0.21 0.15 0.00 0.00 0.01 0.11 0.10
0.0: 0.32 0.22 0.00 0.00 0.01 0.12 0.20
0.2: 0.24 0.17 0.00 0.00 0.00 0.01 0.23
0.4: 0.33 0.25 0.00 0.00 0.00 0.00 0.33
0.6: 0.51 0.39 0.00 0.00 0.00 0.00 0.51
0.8: 0.57 0.44 0.00 0.00 0.00 0.00 0.57
1.0: 0.27 0.21 0.00 0.00 0.00 0.00 0.27
1.2: 0.03 0.03 0.00 0.00 0.00 0.00 0.03
3.8: 0.06 0.03 0.00 0.00 0.00 0.03 0.03
4.0: 0.22 0.11 0.00 0.00 0.02 0.11 0.11
4.2: 0.20 0.10 0.00 0.00 0.01 0.10 0.10
4.4: 0.01 0.01 0.00 0.00 0.00 0.01 0.01
4.8: 0.01 0.00 0.00 0.00 0.00 0.01 0.00
5.0: 0.07 0.00 0.00 0.00 0.04 0.03 0.03
5.2: 0.14 0.01 0.00 0.00 0.08 0.08 0.06
5.4: 0.13 0.01 0.00 0.00 0.05 0.06 0.07
5.6: 0.17 0.01 0.00 0.01 0.05 0.10 0.07
5.8: 0.37 0.03 0.00 0.02 0.13 0.21 0.16
6.0: 0.43 0.03 0.00 0.03 0.14 0.24 0.19
6.2: 0.50 0.04 0.01 0.04 0.14 0.27 0.23
6.4: 0.50 0.03 0.01 0.04 0.10 0.27 0.24
6.6: 0.55 0.04 0.01 0.04 0.12 0.30 0.24
6.8: 0.61 0.05 0.01 0.05 0.14 0.34 0.27
7.0: 0.64 0.05 0.01 0.05 0.14 0.32 0.31
7.2: 0.71 0.06 0.01 0.05 0.17 0.38 0.34
7.4: 0.61 0.05 0.01 0.05 0.13 0.31 0.30
7.6: 0.57 0.05 0.01 0.05 0.12 0.28 0.30
7.8: 0.58 0.05 0.01 0.05 0.14 0.27 0.31
8.0: 0.55 0.05 0.01 0.05 0.14 0.28 0.27
8.2: 0.52 0.04 0.01 0.06 0.12 0.26 0.26

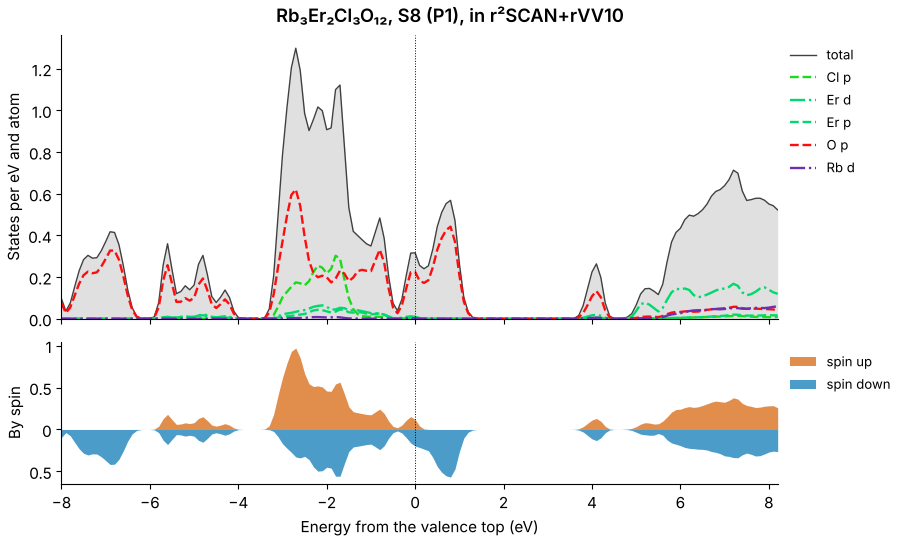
Density of states of S8, smeared by 0.1 eV. The gap on the k-mesh is 0.05 eV. The valence top has most weight on O p, and the conduction bottom on O p. No bands along a path were calculated for this cell of 40 atoms.

S9, an ordered state, has 40 atoms in the cell that was calculated.
Its relaxation, from the learned potential's structure, with the volume in Å³/atom, the pressure in GPa, the largest force in eV/Å and the energy in meV/atom above the last step's:
20.834 -0.22 0.584 +3.43
20.420 +0.10 0.588 +3.12
20.299 +0.10 0.100 +1.22
20.442 -0.08 0.092 +1.05
20.393 -0.10 0.119 +0.95
20.393 -0.10 0.119 +0.95
19.987 +0.29 0.090 +1.30
20.332 -0.01 0.038 +0.87
20.260 +0.05 0.073 +0.76
20.068 -0.15 1.613 +1.46
20.207 +0.06 0.129 +0.67
20.212 0.00 0.150 +0.55
20.216 -0.23 1.006 +0.70
20.248 -0.02 0.201 +0.46
20.248 -0.02 0.204 +0.46
19.846 +0.40 0.171 +0.92
20.244 -0.02 0.045 +0.40
20.194 -0.05 0.259 +0.27
20.243 -0.10 0.376 +0.23
20.289 +0.01 0.113 +0.19
20.297 -0.06 0.135 +0.15
20.250 -0.11 0.331 +0.12
20.233 -0.06 0.100 +0.08
20.117 +0.04 0.301 +0.07
20.135 0.00 0.042 +0.02
20.148 -0.04 0.200 +0.03
20.170 -0.03 0.098 +0.02
20.170 -0.04 0.101 +0.02
19.769 +0.37 0.115 +0.42
20.146 -0.01 0.011 0.00
Relaxed:
P1; a 6.331, b 6.600, c 19.667, α 92.4, β 95.7, γ 99.2
Rb 0.570 0.091 0.288
Rb 0.051 0.118 0.934
Rb 0.422 0.968 0.787
Rb 0.502 0.542 0.952
Rb 0.115 0.652 0.270
Rb 0.906 0.494 0.769
Er 0.101 0.184 0.129
Er 0.516 0.016 0.093
Er 0.067 0.664 0.077
Er 0.550 0.537 0.145
Cl 0.916 0.993 0.767
Cl 0.619 0.599 0.289
Cl 0.000 0.608 0.933
Cl 0.408 0.466 0.787
Cl 0.555 0.055 0.952
Cl 0.064 0.140 0.269
O 0.721 0.758 0.071
O 0.824 0.871 0.138
O 0.436 0.225 0.168
O 0.591 0.076 0.592
O 0.118 0.322 0.582
O 0.183 0.976 0.054
O 0.909 0.947 0.418
O 0.389 0.322 0.412
O 0.549 0.160 0.643
O 0.840 0.001 0.470
O 0.352 0.261 0.467
O 0.058 0.296 0.638
O 0.793 0.329 0.084
O 0.895 0.442 0.151
O 0.353 0.771 0.154
O 0.581 0.588 0.582
O 0.081 0.839 0.592
O 0.263 0.430 0.069
O 0.852 0.510 0.466
O 0.370 0.829 0.412
O 0.643 0.644 0.641
O 0.931 0.441 0.418
O 0.343 0.765 0.468
O 0.174 0.771 0.641
Rb has 1 to 4 O at 2.66–3.60 Å (uncounted ones from 3.22); Er has 6 O at 2.12–2.57 Å (uncounted ones from 2.60); O–O contacts of 1.21–1.51 Å.
By those neighbours, the Rb polyhedra share corners with one another and form isolated groups and chains; the Er polyhedra share edges with one another and form sheets; no two Cl share an anion. All the bonds between cations and anions together form isolated groups, chains and sheets.

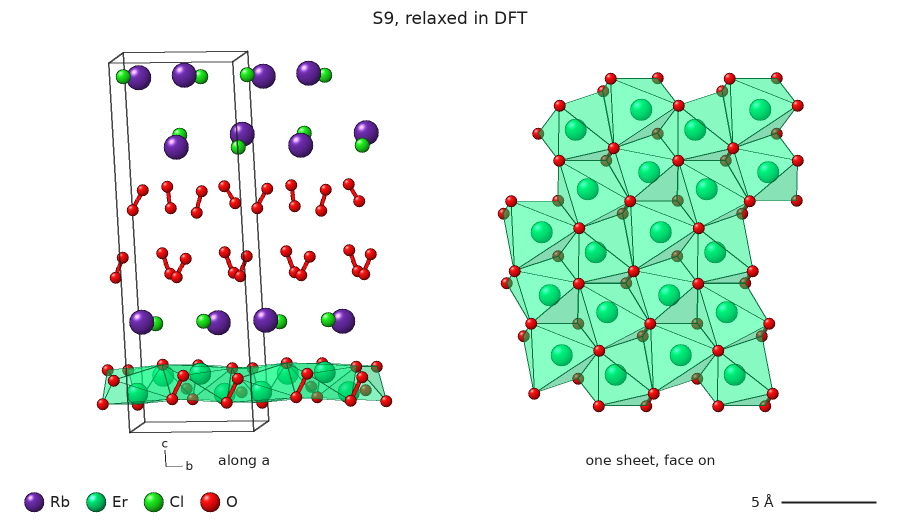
S9, relaxed in DFT, seen along a (left) and as one sheet, face on (right), with its conventional cell outlined. Polyhedra are drawn round Er, and the bonds of Rb are left out.

Volume 20.15 Å³/atom. Energy +0.2 meV/atom above DFT's lowest, where the learned potential had +0.8 above its own lowest of these.
On the final k-mesh, 4×4×2, the largest force is 0.012 eV/Å.
The gap is 0.25 eV, and direct to within 0.005 eV.
The valence top lies at k = (0.500, 0.000, 0.000) in the calculated cell's axes in the down spin, and is 78% O p, 11% Er p and 9% Er d. Its inverse masses along x, y and z are 0.05, 0.62 and 0.01 per electron mass.
The conduction bottom lies at k = (0.000, 0.000, 0.500) in the calculated cell's axes in the down spin, and is 97% O p. Its inverse masses along x, y and z are 0.05, 0.19 and 0.00 per electron mass.
The net moment's size is 16.00 μB for the 40 atoms, with O 0.00 to 0.88 in the atoms' spheres.
The relaxation and the bands in r²SCAN+rVV10 took 3589 s on 60 CPU cores (AMD EPYC), not counting earlier runs of it.
The bands nearest the valence top, in eV from it, for the up spin:
Γ: -1.21 -1.07 -0.90 -0.88 -0.67 -0.55 -0.45 0.00 4.03 4.24 4.74 5.15 5.39 5.56 5.59 5.78
X: -1.21 -1.07 -0.90 -0.88 -0.67 -0.55 -0.45 0.00 4.03 4.24 4.73 5.15 5.39 5.57 5.61 5.79
Y: -1.22 -1.13 -0.80 -0.72 -0.67 -0.42 -0.36 -0.17 4.06 4.21 5.29 5.82 5.88 5.94 6.00 6.04
Z: -1.22 -1.07 -0.81 -0.69 -0.69 -0.52 -0.23 0.00 4.05 4.17 5.32 5.76 5.91 5.97 6.03 6.13
R_2: -1.19 -1.17 -0.99 -0.76 -0.69 -0.45 -0.33 -0.06 4.17 4.29 5.08 6.12 6.18 6.23 6.26 6.32
T_2: -1.19 -1.17 -0.99 -0.76 -0.69 -0.45 -0.33 -0.06 4.17 4.29 5.08 6.10 6.17 6.24 6.31 6.34
U_2: -1.22 -1.07 -0.81 -0.69 -0.69 -0.52 -0.23 0.00 4.05 4.17 5.32 5.77 5.88 5.93 6.05 6.13
V_2: -1.22 -1.13 -0.80 -0.72 -0.67 -0.42 -0.36 -0.17 4.06 4.21 5.29 5.83 5.87 5.94 5.99 6.07
0.2 of the way from Γ to X: -1.21 -1.07 -0.90 -0.88 -0.67 -0.55 -0.45 0.00 4.03 4.24 4.73 5.15 5.39 5.56 5.59 5.78
0.4 of the way from Γ to X: -1.21 -1.07 -0.90 -0.88 -0.67 -0.55 -0.45 0.00 4.03 4.24 4.73 5.15 5.39 5.57 5.59 5.78
0.6 of the way from Γ to X: -1.21 -1.07 -0.90 -0.88 -0.67 -0.55 -0.45 0.00 4.03 4.24 4.73 5.15 5.39 5.57 5.60 5.78
0.8 of the way from Γ to X: -1.21 -1.07 -0.90 -0.88 -0.67 -0.55 -0.45 0.00 4.03 4.24 4.73 5.15 5.39 5.57 5.60 5.79
0.2 of the way from Y to Γ: -1.22 -1.11 -0.82 -0.70 -0.70 -0.50 -0.31 -0.16 4.06 4.21 5.27 5.63 5.78 5.89 5.98 6.10
0.4 of the way from Y to Γ: -1.19 -1.08 -0.86 -0.76 -0.68 -0.59 -0.28 -0.12 4.06 4.21 5.19 5.37 5.69 5.74 5.89 5.99
0.6 of the way from Y to Γ: -1.18 -1.07 -0.90 -0.82 -0.66 -0.64 -0.32 -0.07 4.04 4.22 4.99 5.24 5.55 5.65 5.71 5.92
0.8 of the way from Y to Γ: -1.21 -1.06 -0.90 -0.86 -0.66 -0.60 -0.39 -0.02 4.03 4.23 4.80 5.17 5.43 5.59 5.61 5.81
0.2 of the way from Γ to Z: -1.20 -1.07 -0.90 -0.86 -0.66 -0.57 -0.41 0.00 4.03 4.23 4.80 5.17 5.43 5.58 5.64 5.81
0.4 of the way from Γ to Z: -1.19 -1.04 -0.92 -0.82 -0.66 -0.59 -0.34 0.00 4.04 4.22 4.97 5.25 5.54 5.65 5.77 5.92
0.6 of the way from Γ to Z: -1.21 -1.02 -0.90 -0.77 -0.66 -0.56 -0.28 0.00 4.05 4.20 5.17 5.39 5.67 5.76 5.90 6.09
0.8 of the way from Γ to Z: -1.22 -1.05 -0.84 -0.72 -0.67 -0.53 -0.24 0.00 4.05 4.18 5.28 5.62 5.80 5.87 6.02 6.17
0.2 of the way from R_2 to Γ: -1.25 -1.11 -1.01 -0.77 -0.68 -0.45 -0.31 -0.07 4.16 4.28 5.09 5.95 6.03 6.09 6.26 6.39
0.4 of the way from R_2 to Γ: -1.29 -1.05 -1.01 -0.81 -0.70 -0.48 -0.24 -0.08 4.13 4.26 5.11 5.60 5.82 5.88 6.14 6.23
0.6 of the way from R_2 to Γ: -1.26 -1.02 -0.95 -0.90 -0.72 -0.55 -0.24 -0.06 4.08 4.25 5.05 5.29 5.61 5.71 5.85 6.00
0.8 of the way from R_2 to Γ: -1.22 -1.03 -0.94 -0.87 -0.66 -0.63 -0.34 -0.02 4.04 4.24 4.84 5.18 5.46 5.60 5.64 5.82
0.2 of the way from Γ to T_2: -1.22 -1.03 -0.94 -0.87 -0.66 -0.63 -0.34 -0.02 4.04 4.24 4.84 5.18 5.47 5.59 5.64 5.82
0.4 of the way from Γ to T_2: -1.26 -1.02 -0.95 -0.90 -0.72 -0.55 -0.24 -0.06 4.08 4.25 5.05 5.29 5.63 5.69 5.83 6.00
0.6 of the way from Γ to T_2: -1.29 -1.05 -1.01 -0.81 -0.70 -0.48 -0.24 -0.08 4.13 4.26 5.11 5.61 5.82 5.89 6.09 6.25
0.8 of the way from Γ to T_2: -1.25 -1.11 -1.01 -0.77 -0.68 -0.45 -0.31 -0.07 4.16 4.28 5.09 5.94 6.03 6.13 6.25 6.37
0.2 of the way from U_2 to Γ: -1.22 -1.05 -0.84 -0.72 -0.67 -0.53 -0.24 0.00 4.05 4.18 5.28 5.62 5.80 5.84 6.11 6.18
0.4 of the way from U_2 to Γ: -1.21 -1.02 -0.90 -0.77 -0.66 -0.56 -0.28 0.00 4.04 4.20 5.17 5.39 5.65 5.78 5.96 6.06
0.6 of the way from U_2 to Γ: -1.19 -1.04 -0.92 -0.82 -0.66 -0.59 -0.34 0.00 4.04 4.22 4.97 5.25 5.53 5.67 5.78 5.92
0.8 of the way from U_2 to Γ: -1.20 -1.07 -0.90 -0.86 -0.66 -0.57 -0.41 0.00 4.03 4.23 4.80 5.17 5.43 5.58 5.64 5.81
0.2 of the way from Γ to V_2: -1.21 -1.06 -0.90 -0.86 -0.66 -0.60 -0.39 -0.02 4.03 4.23 4.80 5.17 5.44 5.59 5.61 5.81
0.4 of the way from Γ to V_2: -1.18 -1.07 -0.90 -0.82 -0.66 -0.64 -0.32 -0.07 4.04 4.22 4.99 5.24 5.56 5.65 5.70 5.92
0.6 of the way from Γ to V_2: -1.19 -1.08 -0.86 -0.76 -0.68 -0.59 -0.28 -0.12 4.06 4.21 5.19 5.37 5.69 5.75 5.89 5.99
0.8 of the way from Γ to V_2: -1.22 -1.11 -0.82 -0.70 -0.70 -0.50 -0.31 -0.16 4.06 4.21 5.27 5.63 5.78 5.91 5.98 6.08
The bands nearest the valence top, in eV from it, for the down spin:
Γ: -1.21 -1.07 -0.89 -0.88 -0.67 -0.55 -0.45 0.00 0.27 0.36 0.44 0.49 0.55 0.62 0.66 0.72
X: -1.21 -1.07 -0.89 -0.88 -0.67 -0.55 -0.45 0.00 0.27 0.36 0.44 0.49 0.55 0.62 0.66 0.72
Y: -1.22 -1.13 -0.80 -0.72 -0.67 -0.42 -0.36 -0.17 0.36 0.37 0.48 0.51 0.60 0.62 0.67 0.72
Z: -1.22 -1.07 -0.81 -0.69 -0.68 -0.52 -0.23 0.00 0.28 0.38 0.46 0.53 0.58 0.60 0.68 0.70
R_2: -1.19 -1.17 -1.00 -0.76 -0.69 -0.45 -0.33 -0.05 0.35 0.40 0.51 0.57 0.60 0.61 0.68 0.70
T_2: -1.19 -1.17 -1.00 -0.76 -0.69 -0.45 -0.33 -0.05 0.35 0.40 0.51 0.57 0.60 0.61 0.68 0.70
U_2: -1.22 -1.07 -0.81 -0.69 -0.68 -0.52 -0.23 0.00 0.28 0.38 0.46 0.53 0.58 0.60 0.68 0.70
V_2: -1.22 -1.13 -0.80 -0.72 -0.67 -0.42 -0.36 -0.17 0.36 0.37 0.48 0.51 0.60 0.62 0.67 0.72
0.2 of the way from Γ to X: -1.21 -1.07 -0.89 -0.88 -0.67 -0.55 -0.45 0.00 0.27 0.36 0.44 0.49 0.55 0.62 0.66 0.72
0.4 of the way from Γ to X: -1.21 -1.07 -0.89 -0.88 -0.67 -0.55 -0.45 0.00 0.27 0.36 0.44 0.49 0.55 0.62 0.66 0.72
0.6 of the way from Γ to X: -1.21 -1.07 -0.89 -0.88 -0.67 -0.55 -0.45 0.00 0.27 0.36 0.44 0.49 0.55 0.62 0.66 0.72
0.8 of the way from Γ to X: -1.21 -1.07 -0.89 -0.88 -0.67 -0.55 -0.45 0.00 0.27 0.36 0.44 0.49 0.55 0.62 0.66 0.72
0.2 of the way from Y to Γ: -1.22 -1.11 -0.82 -0.70 -0.70 -0.50 -0.30 -0.16 0.35 0.38 0.48 0.51 0.60 0.62 0.67 0.72
0.4 of the way from Y to Γ: -1.19 -1.08 -0.86 -0.76 -0.68 -0.59 -0.28 -0.12 0.32 0.37 0.47 0.51 0.59 0.62 0.66 0.73
0.6 of the way from Y to Γ: -1.18 -1.07 -0.90 -0.82 -0.66 -0.64 -0.32 -0.06 0.29 0.36 0.45 0.50 0.57 0.62 0.66 0.72
0.8 of the way from Y to Γ: -1.21 -1.06 -0.90 -0.86 -0.66 -0.60 -0.39 -0.02 0.28 0.36 0.44 0.49 0.55 0.62 0.66 0.72
0.2 of the way from Γ to Z: -1.20 -1.07 -0.90 -0.86 -0.66 -0.57 -0.41 0.00 0.27 0.36 0.44 0.49 0.55 0.62 0.66 0.72
0.4 of the way from Γ to Z: -1.19 -1.04 -0.92 -0.82 -0.66 -0.59 -0.34 0.00 0.28 0.36 0.45 0.50 0.56 0.61 0.67 0.72
0.6 of the way from Γ to Z: -1.21 -1.02 -0.90 -0.77 -0.66 -0.56 -0.28 0.00 0.28 0.37 0.45 0.51 0.57 0.60 0.67 0.71
0.8 of the way from Γ to Z: -1.22 -1.05 -0.83 -0.72 -0.67 -0.53 -0.24 0.00 0.28 0.37 0.46 0.53 0.58 0.60 0.67 0.71
0.2 of the way from R_2 to Γ: -1.25 -1.11 -1.01 -0.77 -0.68 -0.45 -0.30 -0.06 0.34 0.40 0.50 0.56 0.59 0.62 0.67 0.71
0.4 of the way from R_2 to Γ: -1.29 -1.05 -1.01 -0.81 -0.70 -0.47 -0.24 -0.08 0.32 0.39 0.48 0.54 0.60 0.63 0.66 0.71
0.6 of the way from R_2 to Γ: -1.26 -1.02 -0.95 -0.90 -0.72 -0.55 -0.24 -0.05 0.30 0.37 0.45 0.51 0.60 0.61 0.67 0.71
0.8 of the way from R_2 to Γ: -1.22 -1.03 -0.94 -0.87 -0.66 -0.63 -0.34 -0.01 0.28 0.36 0.44 0.49 0.56 0.62 0.66 0.71
0.2 of the way from Γ to T_2: -1.22 -1.03 -0.94 -0.87 -0.66 -0.63 -0.34 -0.01 0.28 0.36 0.44 0.49 0.56 0.62 0.66 0.71
0.4 of the way from Γ to T_2: -1.26 -1.02 -0.95 -0.90 -0.72 -0.55 -0.24 -0.05 0.30 0.37 0.45 0.51 0.60 0.61 0.67 0.71
0.6 of the way from Γ to T_2: -1.29 -1.05 -1.01 -0.81 -0.70 -0.47 -0.24 -0.08 0.32 0.39 0.48 0.54 0.60 0.63 0.66 0.71
0.8 of the way from Γ to T_2: -1.25 -1.11 -1.01 -0.77 -0.68 -0.45 -0.30 -0.06 0.34 0.40 0.50 0.56 0.59 0.62 0.67 0.71
0.2 of the way from U_2 to Γ: -1.22 -1.05 -0.83 -0.72 -0.67 -0.53 -0.24 0.00 0.28 0.37 0.46 0.53 0.58 0.60 0.68 0.71
0.4 of the way from U_2 to Γ: -1.21 -1.02 -0.90 -0.77 -0.66 -0.56 -0.28 0.00 0.28 0.37 0.45 0.51 0.57 0.60 0.67 0.71
0.6 of the way from U_2 to Γ: -1.19 -1.04 -0.92 -0.82 -0.66 -0.59 -0.34 0.00 0.28 0.36 0.45 0.50 0.56 0.61 0.67 0.72
0.8 of the way from U_2 to Γ: -1.20 -1.07 -0.90 -0.86 -0.66 -0.57 -0.41 0.00 0.27 0.36 0.44 0.49 0.55 0.62 0.66 0.72
0.2 of the way from Γ to V_2: -1.21 -1.06 -0.90 -0.86 -0.66 -0.60 -0.39 -0.02 0.28 0.36 0.44 0.49 0.55 0.62 0.66 0.72
0.4 of the way from Γ to V_2: -1.18 -1.07 -0.90 -0.82 -0.66 -0.64 -0.32 -0.06 0.29 0.36 0.45 0.50 0.57 0.62 0.66 0.72
0.6 of the way from Γ to V_2: -1.19 -1.08 -0.86 -0.76 -0.68 -0.59 -0.28 -0.12 0.32 0.37 0.47 0.51 0.59 0.62 0.66 0.73
0.8 of the way from Γ to V_2: -1.22 -1.11 -0.82 -0.70 -0.70 -0.50 -0.30 -0.16 0.35 0.38 0.48 0.51 0.60 0.62 0.67 0.72
The density of states per eV and atom, smeared by 0.1 eV, against the energy in eV from the valence top. An orbital's share counts only what lies in the atoms' spheres. Energies with no states are left out. Columns: total, O p, Cl p, Rb d, Er d, up, down.
-8.0: 0.22 0.17 0.00 0.00 0.00 0.00 0.22
-7.8: 0.02 0.02 0.00 0.00 0.00 0.00 0.02
-7.6: 0.16 0.11 0.00 0.00 0.00 0.00 0.16
-7.4: 0.31 0.23 0.00 0.00 0.00 0.00 0.31
-7.2: 0.31 0.24 0.00 0.00 0.00 0.00 0.31
-7.0: 0.34 0.26 0.00 0.00 0.00 0.00 0.34
-6.8: 0.46 0.36 0.00 0.00 0.00 0.00 0.46
-6.6: 0.37 0.29 0.00 0.00 0.00 0.00 0.37
-6.4: 0.05 0.04 0.00 0.00 0.00 0.00 0.05
-5.8: 0.07 0.05 0.00 0.00 0.00 0.03 0.03
-5.6: 0.40 0.28 0.00 0.00 0.01 0.20 0.20
-5.4: 0.16 0.10 0.00 0.00 0.01 0.08 0.08
-5.2: 0.15 0.09 0.00 0.00 0.01 0.08 0.08
-5.0: 0.19 0.12 0.00 0.00 0.01 0.09 0.09
-4.8: 0.25 0.16 0.00 0.00 0.02 0.12 0.12
-4.6: 0.06 0.04 0.00 0.00 0.01 0.03 0.03
-4.4: 0.14 0.10 0.00 0.00 0.01 0.07 0.07
-4.2: 0.08 0.05 0.00 0.00 0.01 0.04 0.04
-3.2: 0.03 0.02 0.00 0.00 0.00 0.03 0.00
-3.0: 0.32 0.24 0.01 0.00 0.00 0.31 0.01
-2.8: 0.94 0.60 0.05 0.00 0.02 0.83 0.11
-2.6: 1.32 0.71 0.13 0.00 0.05 1.01 0.31
-2.4: 0.99 0.34 0.17 0.00 0.06 0.59 0.40
-2.2: 0.85 0.19 0.20 0.00 0.06 0.45 0.41
-2.0: 0.90 0.16 0.23 0.01 0.05 0.45 0.45
-1.8: 1.12 0.19 0.30 0.01 0.05 0.56 0.56
-1.6: 1.07 0.19 0.30 0.01 0.04 0.54 0.53
-1.4: 0.86 0.25 0.19 0.00 0.05 0.43 0.42
-1.2: 0.44 0.20 0.06 0.00 0.03 0.22 0.22
-1.0: 0.33 0.21 0.01 0.00 0.02 0.17 0.17
-0.8: 0.39 0.26 0.01 0.00 0.02 0.20 0.20
-0.6: 0.33 0.22 0.01 0.00 0.02 0.16 0.16
-0.4: 0.23 0.16 0.01 0.00 0.01 0.12 0.12
-0.2: 0.23 0.16 0.00 0.00 0.01 0.11 0.11
0.0: 0.15 0.11 0.00 0.00 0.01 0.07 0.08
0.2: 0.09 0.06 0.00 0.00 0.00 0.00 0.08
0.4: 0.32 0.24 0.00 0.00 0.00 0.00 0.32
0.6: 0.53 0.40 0.00 0.00 0.00 0.00 0.53
0.8: 0.65 0.50 0.00 0.00 0.00 0.00 0.65
1.0: 0.37 0.29 0.00 0.00 0.00 0.00 0.37
1.2: 0.04 0.03 0.00 0.00 0.00 0.00 0.04
3.8: 0.01 0.00 0.00 0.00 0.00 0.00 0.00
4.0: 0.16 0.08 0.00 0.00 0.01 0.08 0.08
4.2: 0.28 0.16 0.00 0.01 0.01 0.14 0.14
4.4: 0.05 0.03 0.00 0.00 0.00 0.02 0.03
4.8: 0.01 0.00 0.00 0.00 0.00 0.01 0.01
5.0: 0.06 0.00 0.00 0.00 0.02 0.04 0.03
5.2: 0.16 0.01 0.00 0.00 0.07 0.08 0.08
5.4: 0.12 0.01 0.00 0.00 0.03 0.06 0.05
5.6: 0.14 0.01 0.00 0.01 0.03 0.09 0.05
5.8: 0.25 0.02 0.00 0.02 0.06 0.15 0.10
6.0: 0.40 0.03 0.00 0.03 0.09 0.23 0.17
6.2: 0.48 0.03 0.01 0.04 0.10 0.25 0.22
6.4: 0.48 0.03 0.01 0.04 0.10 0.26 0.22
6.6: 0.52 0.04 0.01 0.04 0.10 0.29 0.23
6.8: 0.60 0.04 0.01 0.05 0.12 0.34 0.27
7.0: 0.59 0.04 0.01 0.05 0.11 0.32 0.28
7.2: 0.60 0.04 0.01 0.06 0.11 0.29 0.31
7.4: 0.58 0.04 0.01 0.06 0.12 0.29 0.29
7.6: 0.62 0.04 0.01 0.06 0.14 0.30 0.32
7.8: 0.68 0.05 0.01 0.07 0.17 0.35 0.33
8.0: 0.63 0.05 0.01 0.07 0.15 0.31 0.32
8.2: 0.65 0.05 0.01 0.08 0.14 0.32 0.33
8.4: 0.68 0.05 0.01 0.10 0.14 0.34 0.34
8.6: 0.67 0.05 0.01 0.11 0.12 0.34 0.33
8.8: 0.65 0.05 0.01 0.11 0.11 0.34 0.31
9.0: 0.71 0.05 0.01 0.13 0.11 0.36 0.35
9.2: 0.73 0.06 0.01 0.14 0.10 0.38 0.34
9.4: 0.79 0.06 0.01 0.15 0.11 0.41 0.38
9.6: 0.77 0.07 0.01 0.15 0.10 0.41 0.37
9.8: 0.76 0.07 0.01 0.15 0.10 0.41 0.35
10.0: 0.76 0.07 0.01 0.15 0.10 0.39 0.37
10.2: 0.72 0.07 0.01 0.14 0.11 0.37 0.35
10.4: 0.71 0.07 0.01 0.14 0.11 0.35 0.35
10.6: 0.66 0.06 0.01 0.13 0.10 0.32 0.33
10.8: 0.64 0.07 0.01 0.12 0.11 0.31 0.33
11.0: 0.64 0.07 0.01 0.12 0.12 0.30 0.34

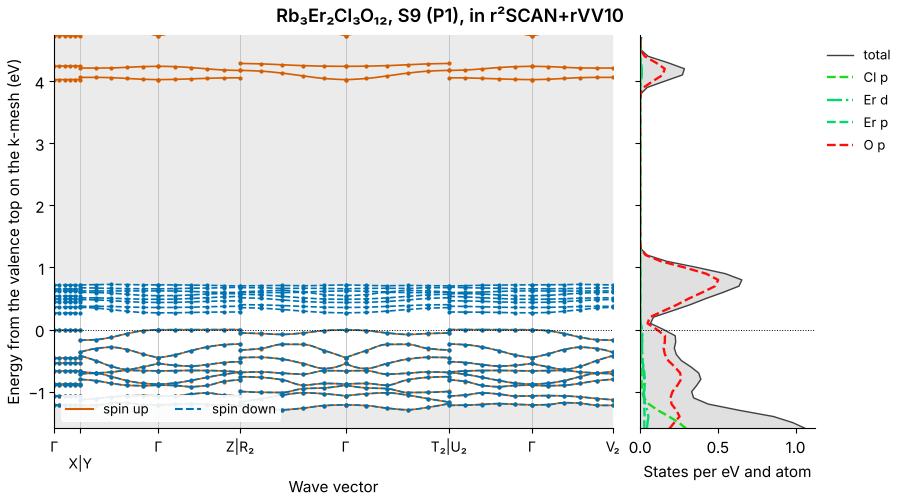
Bands and density of states of S9, in its cell of 40 atoms. The gap is 0.25 eV and direct to within 0.005 eV. The valence top lies at k = (0.50, 0.00, 0.00) in the calculated cell's axes with most weight on O p, and the conduction bottom at k = (0.00, 0.00, 0.50) in the calculated cell's axes with most on O p. Dots are calculated levels and lines join them in order of energy; only 16 bands round the valence top were kept for each spin, and any others lie in the grey areas.
